# The electronic structure of LiLaYGe3Se9Cl, state by state (part 2 of 2)

The nominal charges in LiLaYGe3Se9Cl are Li +1, La +3, Y +3, Ge +4, Se -2 and Cl -1. A search with a learned interatomic potential found its low states, of which a few were chosen to stand for the rest. The states were relaxed in DFT (VASP 6.6.1, r²SCAN+rVV10, PAW, a cutoff of 600 eV, no spin-orbit coupling and no U), keeping their symmetry. They were picked by the potential's energies, as the lowest states of the close polymorphs and of some unlike ones, with samples of the orderings, so some low states are left out. The relaxations used a coarser k-mesh than the final energies and bands. A structure is given by its space group, its conventional cell in Å and degrees, and one atom of each site, with its Wyckoff position and fractional coordinates. Wave vectors and meshes refer to the primitive cell that was calculated, which isn't always the one printed. An atom's neighbours are those within 1.2 times the distance of its nearest, with each distance scaled by the two atoms' covalent radii, and any within the sum of those radii.

F3-1, one ordering of polymorph F3, has 64 atoms in the cell that was calculated.
Its relaxation, from the learned potential's structure, with the volume in Å³/atom, the pressure in GPa, the largest force in eV/Å and the energy in meV/atom above the last step's:
30.419 +0.95 0.156 +2.26
31.031 +0.51 0.161 +1.44
31.096 +0.08 0.145 +0.35
31.057 -0.06 0.067 +0.10
31.107 0.00 0.030 0.00
Relaxed:
P1; a 12.119, b 12.135, c 15.330, α 90.1, β 90.2, γ 118.0
Li 0.097 0.840 0.432
Li 0.132 0.175 0.494
Li 0.243 0.581 0.424
Li 0.971 0.917 0.576
La 0.348 0.664 0.659
La 0.802 0.017 0.427
La 0.356 0.674 0.187
La 0.348 0.669 0.923
Y 0.684 0.339 0.674
Y 0.664 0.342 0.422
Y 0.683 0.343 0.172
Y 0.686 0.341 0.923
Ge 0.509 0.985 0.544
Ge 0.524 0.991 0.298
Ge 0.988 0.512 0.549
Ge 0.990 0.517 0.298
Ge 0.466 0.462 0.797
Ge 0.460 0.453 0.546
Ge 0.524 0.989 0.047
Ge 0.520 0.986 0.795
Ge 0.996 0.519 0.049
Ge 0.994 0.518 0.797
Ge 0.461 0.457 0.297
Ge 0.467 0.463 0.048
Se 0.969 0.382 0.173
Se 0.395 0.996 0.416
Se 0.582 0.590 0.922
Se 0.577 0.588 0.669
Se 0.390 0.965 0.173
Se 0.974 0.382 0.424
Se 0.715 0.179 0.300
Se 0.702 0.172 0.543
Se 0.560 0.824 0.537
Se 0.555 0.814 0.793
Se 0.268 0.447 0.299
Se 0.259 0.428 0.544
Se 0.470 0.270 0.290
Se 0.474 0.269 0.554
Se 0.808 0.535 0.550
Se 0.813 0.540 0.798
Se 0.168 0.706 0.306
Se 0.167 0.700 0.542
Se 0.968 0.379 0.674
Se 0.388 0.965 0.921
Se 0.591 0.562 0.423
Se 0.584 0.588 0.174
Se 0.381 0.962 0.671
Se 0.971 0.384 0.923
Se 0.711 0.171 0.796
Se 0.712 0.174 0.049
Se 0.559 0.818 0.050
Se 0.585 0.836 0.301
Se 0.271 0.451 0.794
Se 0.274 0.456 0.052
Se 0.482 0.278 0.798
Se 0.482 0.278 0.045
Se 0.814 0.541 0.048
Se 0.809 0.539 0.299
Se 0.175 0.706 0.792
Se 0.177 0.707 0.053
Cl 0.172 0.007 0.531
Cl 0.873 0.828 0.443
Cl 0.941 0.091 0.583
Cl 0.029 0.133 0.354
Li has 3 to 5 Se/Cl at 2.26–3.01 Å; La has 7 or 8 Se/Cl at 2.68–3.45 Å; Y has 7 Se at 2.87–3.27 Å; Ge has 4 Se at 2.28–2.48 Å.
By those neighbours, the Li polyhedra share corners and edges with one another and form chains; the La polyhedra share corners and faces with one another and form chains; the Y polyhedra share faces with one another and form chains; the Ge polyhedra share corners with one another and form chains. All the bonds between cations and anions together form a three-dimensional network.

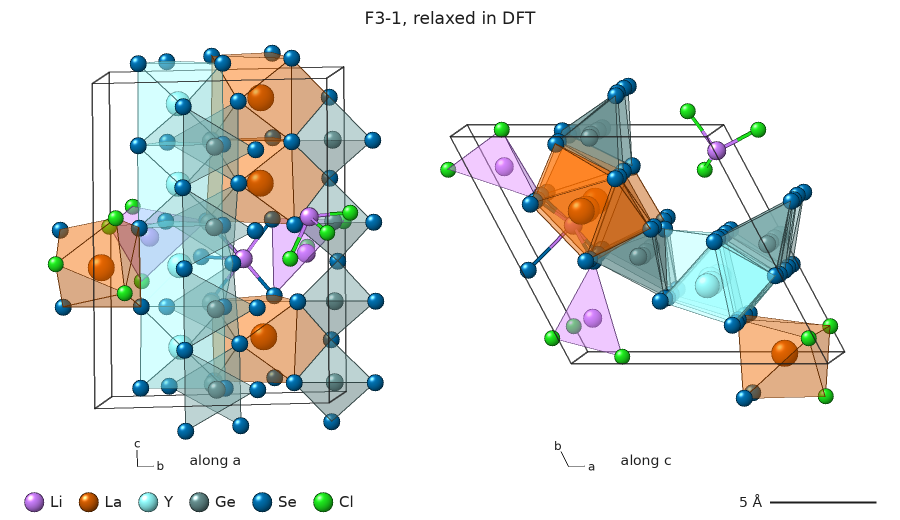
F3-1, relaxed in DFT, seen along a (left) and along c (right), with its conventional cell outlined. Polyhedra are drawn round Li, La, Y and Ge where four to nine neighbours enclose it.

Volume 31.11 Å³/atom. Energy +1.3 meV/atom above DFT's lowest, where the learned potential had +1.3 above its own lowest of these.
On the final k-mesh, 2×2×2, the largest force is 0.041 eV/Å.
The gap is 0.72 eV, and the smallest direct one 0.73 eV.
The valence top lies at k = (0.500, 0.000, 0.000) in the calculated cell's axes, and is 92% Se p and 3% La f. Its inverse masses along x, y and z are 0.02, 0.15 and 2.91 per electron mass.
The conduction bottom lies at k = (0.000, 0.000, 0.000) in the calculated cell's axes, and is 38% Se p, 31% Ge s, 12% Se s, 9% Ge p and 4% Se d. Its inverse masses along x, y and z are 1.71, 2.98 and 7.50 per electron mass.
The relaxation and the bands in r²SCAN+rVV10 took 8041 s on 60 CPU cores (AMD EPYC).
In our DFT code, on that code's own k-mesh, r²SCAN without rVV10 gives a gap of 0.75 eV and the hybrid with 17.7% exact exchange 1.70 eV. That share is 1/ε∞, with ε∞ = 5.64 from r²SCAN's linear response for F1-1, since this one's own ε∞ wasn't calculated. Adding the shift gives 1.67 eV.
The density of states per eV and atom, smeared by 0.1 eV, against the energy in eV from the valence top. An orbital's share counts only what lies in the atoms' spheres. Energies with no states are left out. Columns: total, Cl p, Ge s, Ge p, Se s, Se p, Y d, La d, La f.
-8.0: 0.14 0.00 0.05 0.00 0.02 0.02 0.00 0.00 0.00
-7.8: 0.20 0.00 0.07 0.00 0.04 0.03 0.00 0.00 0.00
-7.6: 0.32 0.00 0.11 0.00 0.06 0.04 0.00 0.00 0.00
-7.4: 0.26 0.00 0.09 0.00 0.05 0.04 0.00 0.00 0.00
-7.2: 0.29 0.00 0.10 0.00 0.06 0.04 0.00 0.00 0.00
-7.0: 0.11 0.00 0.04 0.00 0.03 0.02 0.00 0.00 0.00
-6.8: 0.01 0.00 0.00 0.00 0.00 0.00 0.00 0.00 0.00
-5.0: 0.02 0.00 0.00 0.00 0.00 0.01 0.00 0.00 0.00
-4.8: 0.18 0.00 0.00 0.03 0.00 0.06 0.00 0.00 0.00
-4.6: 0.51 0.00 0.00 0.07 0.01 0.16 0.00 0.00 0.00
-4.4: 0.58 0.00 0.01 0.08 0.01 0.18 0.01 0.00 0.00
-4.2: 0.49 0.01 0.00 0.06 0.01 0.15 0.00 0.00 0.00
-4.0: 0.59 0.02 0.00 0.06 0.01 0.18 0.00 0.00 0.00
-3.8: 0.70 0.03 0.00 0.07 0.01 0.21 0.00 0.00 0.00
-3.6: 0.73 0.05 0.00 0.07 0.01 0.20 0.00 0.00 0.00
-3.4: 0.83 0.07 0.00 0.07 0.01 0.22 0.00 0.01 0.00
-3.2: 0.73 0.06 0.00 0.07 0.01 0.21 0.00 0.00 0.00
-3.0: 0.86 0.07 0.00 0.08 0.01 0.26 0.00 0.01 0.00
-2.8: 0.76 0.07 0.00 0.06 0.01 0.23 0.00 0.00 0.00
-2.6: 0.64 0.08 0.00 0.03 0.01 0.18 0.01 0.00 0.00
-2.4: 0.58 0.06 0.00 0.01 0.00 0.18 0.01 0.00 0.00
-2.2: 0.77 0.06 0.00 0.01 0.01 0.26 0.01 0.01 0.00
-2.0: 0.86 0.05 0.00 0.02 0.01 0.32 0.02 0.01 0.00
-1.8: 0.88 0.03 0.00 0.01 0.01 0.36 0.02 0.01 0.00
-1.6: 0.91 0.02 0.00 0.01 0.01 0.39 0.02 0.01 0.00
-1.4: 0.93 0.01 0.00 0.02 0.01 0.42 0.03 0.01 0.00
-1.2: 1.02 0.01 0.00 0.01 0.01 0.48 0.03 0.01 0.00
-1.0: 1.07 0.01 0.00 0.01 0.01 0.52 0.03 0.01 0.00
-0.8: 0.91 0.01 0.00 0.01 0.00 0.46 0.02 0.01 0.00
-0.6: 0.58 0.00 0.00 0.01 0.00 0.30 0.01 0.00 0.00
-0.4: 0.38 0.00 0.00 0.00 0.00 0.20 0.00 0.00 0.00
-0.2: 0.26 0.00 0.00 0.00 0.00 0.14 0.00 0.00 0.00
0.0: 0.08 0.00 0.00 0.00 0.00 0.04 0.00 0.00 0.00
0.2: 0.01 0.00 0.00 0.00 0.00 0.00 0.00 0.00 0.00
0.6: 0.01 0.00 0.00 0.00 0.00 0.00 0.00 0.00 0.00
0.8: 0.02 0.00 0.00 0.00 0.00 0.00 0.00 0.00 0.00
1.0: 0.03 0.00 0.01 0.00 0.00 0.01 0.00 0.00 0.00
1.2: 0.07 0.00 0.01 0.01 0.00 0.02 0.00 0.00 0.00
1.4: 0.11 0.00 0.02 0.01 0.00 0.03 0.00 0.00 0.00
1.6: 0.18 0.00 0.03 0.01 0.01 0.05 0.00 0.00 0.00
1.8: 0.31 0.00 0.06 0.01 0.01 0.09 0.01 0.01 0.01
2.0: 0.29 0.00 0.05 0.01 0.01 0.08 0.01 0.01 0.01
2.2: 0.31 0.00 0.05 0.01 0.01 0.09 0.01 0.01 0.01
2.4: 0.25 0.00 0.03 0.01 0.00 0.06 0.02 0.01 0.02
2.6: 0.43 0.00 0.03 0.01 0.01 0.07 0.04 0.02 0.09
2.8: 0.92 0.00 0.02 0.02 0.01 0.06 0.04 0.03 0.54
3.0: 1.02 0.00 0.01 0.02 0.01 0.04 0.04 0.03 0.67
3.2: 1.65 0.00 0.01 0.03 0.01 0.05 0.06 0.03 1.19
3.4: 1.44 0.00 0.01 0.03 0.01 0.06 0.09 0.04 0.93
3.6: 0.82 0.00 0.01 0.04 0.01 0.06 0.08 0.05 0.32
3.8: 0.73 0.00 0.01 0.06 0.01 0.06 0.11 0.07 0.08
4.0: 0.81 0.00 0.01 0.08 0.02 0.08 0.13 0.08 0.05
4.2: 0.66 0.00 0.00 0.07 0.01 0.07 0.11 0.06 0.03

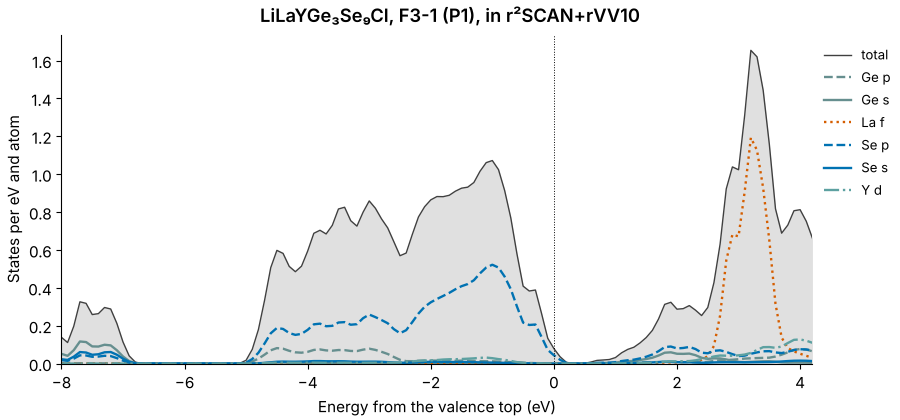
Density of states of F3-1, smeared by 0.1 eV. The gap on the k-mesh is 0.72 eV. The valence top has most weight on Se p, and the conduction bottom on Se p. No bands along a path were calculated for this cell of 64 atoms.

F3-17, an ordering of polymorph F3, has 64 atoms in the cell that was calculated.
Relaxed:
P1; a 12.155, b 12.187, c 15.390, α 90.1, β 90.2, γ 118.9
Li 0.157 0.843 0.432
Li 0.123 0.157 0.504
Li 0.302 0.621 0.430
Li 0.944 0.881 0.558
La 0.676 0.345 0.677
La 0.659 0.334 0.421
La 0.799 0.018 0.425
La 0.354 0.671 0.180
Y 0.347 0.660 0.665
Y 0.355 0.673 0.919
Y 0.685 0.346 0.170
Y 0.686 0.343 0.926
Ge 0.503 0.980 0.546
Ge 0.521 0.990 0.294
Ge 0.990 0.515 0.550
Ge 0.990 0.519 0.299
Ge 0.468 0.465 0.801
Ge 0.456 0.451 0.548
Ge 0.520 0.990 0.045
Ge 0.518 0.987 0.795
Ge 0.997 0.517 0.048
Ge 0.996 0.514 0.799
Ge 0.458 0.457 0.296
Ge 0.472 0.469 0.046
Se 0.974 0.386 0.174
Se 0.406 0.015 0.416
Se 0.589 0.598 0.922
Se 0.584 0.583 0.672
Se 0.384 0.961 0.171
Se 0.961 0.381 0.425
Se 0.716 0.174 0.292
Se 0.701 0.161 0.549
Se 0.533 0.806 0.534
Se 0.545 0.811 0.789
Se 0.270 0.455 0.303
Se 0.262 0.441 0.550
Se 0.462 0.268 0.281
Se 0.452 0.260 0.556
Se 0.821 0.554 0.549
Se 0.825 0.551 0.807
Se 0.175 0.707 0.304
Se 0.182 0.695 0.548
Se 0.964 0.378 0.673
Se 0.384 0.960 0.920
Se 0.588 0.560 0.424
Se 0.584 0.594 0.175
Se 0.379 0.967 0.673
Se 0.965 0.377 0.924
Se 0.710 0.170 0.803
Se 0.711 0.176 0.050
Se 0.555 0.819 0.042
Se 0.572 0.831 0.303
Se 0.278 0.465 0.797
Se 0.279 0.464 0.041
Se 0.470 0.275 0.809
Se 0.483 0.283 0.046
Se 0.820 0.544 0.049
Se 0.813 0.545 0.294
Se 0.187 0.699 0.793
Se 0.184 0.704 0.041
Cl 0.154 0.982 0.532
Cl 0.851 0.826 0.422
Cl 0.925 0.061 0.585
Cl 0.034 0.144 0.364
Li has 3 to 5 Se/Cl at 2.27–3.06 Å (uncounted ones from 3.11); La has 6 to 9 Se/Cl at 2.68–3.60 Å (uncounted ones from 3.45); Y has 7 or 8 Se at 2.87–3.43 Å; Ge has 4 Se at 2.28–2.48 Å.
By those neighbours, the Li polyhedra share corners and edges with one another and form isolated groups; the La polyhedra share corners, edges and faces with one another and form isolated groups; the Y polyhedra share faces with one another and form isolated groups; the Ge polyhedra share corners with one another and form chains. All the bonds between cations and anions together form a three-dimensional network.
Volume 31.18 Å³/atom. Energy +4.0 meV/atom above DFT's lowest, where the learned potential had +4.8 above its own lowest of these.
On the final k-mesh, 2×2×2, the largest force is 0.045 eV/Å.
The gap is 0.76 eV, and the smallest direct one 0.78 eV.
The valence top lies at k = (0.000, 0.500, 0.000) in the calculated cell's axes, and is 91% Se p. Its inverse masses along x, y and z are 0.40, 0.09 and 2.86 per electron mass.
The conduction bottom lies at k = (0.000, 0.000, 0.000) in the calculated cell's axes, and is 40% Se p, 30% Ge s, 12% Se s, 10% Ge p and 4% Se d. Its inverse masses along x, y and z are 1.54, 3.06 and 7.30 per electron mass.
The relaxation and the bands in r²SCAN+rVV10 took 10042 s on 60 CPU cores (AMD EPYC).
In our DFT code, on that code's own k-mesh, r²SCAN without rVV10 gives a gap of 0.80 eV and the hybrid with 17.7% exact exchange 1.75 eV. That share is 1/ε∞, with ε∞ = 5.64 from r²SCAN's linear response for F1-1, since this one's own ε∞ wasn't calculated. Adding the shift gives 1.71 eV.

F3-42, an ordering of polymorph F3, has 64 atoms in the cell that was calculated.
Relaxed:
P1; a 12.126, b 12.271, c 15.448, α 89.7, β 89.8, γ 60.4
Li 0.677 0.147 0.434
Li 0.039 0.876 0.523
Li 0.324 0.384 0.429
Li 0.911 0.170 0.540
La 0.646 0.680 0.675
La 0.676 0.662 0.422
La 0.319 0.325 0.180
La 0.669 0.651 0.171
Y 0.299 0.361 0.665
Y 0.207 0.013 0.432
Y 0.315 0.328 0.919
Y 0.653 0.659 0.923
Ge 0.474 0.014 0.546
Ge 0.468 0.001 0.295
Ge 0.532 0.473 0.551
Ge 0.539 0.466 0.300
Ge 0.995 0.534 0.800
Ge 0.997 0.551 0.547
Ge 0.465 0.006 0.044
Ge 0.465 0.010 0.796
Ge 0.526 0.473 0.046
Ge 0.519 0.482 0.797
Ge 0.003 0.542 0.297
Ge 0.999 0.530 0.045
Se 0.419 0.597 0.175
Se 0.609 0.974 0.418
Se 0.015 0.398 0.921
Se 0.017 0.410 0.669
Se 0.575 0.029 0.171
Se 0.431 0.602 0.424
Se 0.452 0.820 0.298
Se 0.442 0.839 0.540
Se 0.280 0.196 0.533
Se 0.268 0.190 0.784
Se 0.190 0.543 0.302
Se 0.175 0.571 0.547
Se 0.816 0.734 0.288
Se 0.810 0.739 0.556
Se 0.736 0.447 0.555
Se 0.721 0.460 0.799
Se 0.537 0.279 0.303
Se 0.510 0.297 0.549
Se 0.412 0.614 0.671
Se 0.575 0.033 0.920
Se 0.976 0.438 0.425
Se 0.002 0.411 0.174
Se 0.603 0.986 0.674
Se 0.414 0.613 0.924
Se 0.445 0.831 0.808
Se 0.459 0.820 0.047
Se 0.262 0.179 0.042
Se 0.261 0.162 0.303
Se 0.181 0.545 0.801
Se 0.188 0.534 0.044
Se 0.805 0.723 0.806
Se 0.808 0.719 0.038
Se 0.729 0.447 0.040
Se 0.740 0.443 0.299
Se 0.508 0.298 0.791
Se 0.520 0.287 0.040
Cl 0.830 0.034 0.533
Cl 0.978 0.173 0.397
Cl 0.115 0.012 0.588
Cl 0.145 0.850 0.391
Li has 3 to 5 Se/Cl at 2.28–3.05 Å (uncounted ones from 3.00); La has 7 to 9 Se at 2.99–3.52 Å; Y has 6 to 8 Se/Cl at 2.54–3.43 Å (uncounted ones from 3.44); Ge has 4 Se at 2.28–2.49 Å.
By those neighbours, the Li polyhedra share corners and edges with one another and form isolated groups; the La polyhedra share faces with one another and form isolated groups; the Y polyhedra share corners and faces with one another and form isolated groups; the Ge polyhedra share corners with one another and form chains. All the bonds between cations and anions together form a three-dimensional network.
Volume 31.23 Å³/atom. Energy +7.6 meV/atom above DFT's lowest, where the learned potential had +7.7 above its own lowest of these.
On the final k-mesh, 2×2×2, the largest force is 0.051 eV/Å.
The gap is 0.72 eV, and the smallest direct one 0.73 eV.
The valence top lies at k = (0.000, 0.500, 0.000) in the calculated cell's axes, and is 91% Se p. Its inverse masses along x, y and z are 0.39, 0.06 and 2.80 per electron mass.
The conduction bottom lies at k = (0.000, 0.000, 0.000) in the calculated cell's axes, and is 39% Se p, 30% Ge s, 12% Se s, 10% Ge p and 4% Se d. Its inverse masses along x, y and z are 1.51, 3.11 and 7.67 per electron mass.
The relaxation and the bands in r²SCAN+rVV10 took 14196 s on 60 CPU cores (AMD EPYC).
In our DFT code, on that code's own k-mesh, r²SCAN without rVV10 gives a gap of 0.75 eV and the hybrid with 17.7% exact exchange 1.70 eV. That share is 1/ε∞, with ε∞ = 5.64 from r²SCAN's linear response for F1-1, since this one's own ε∞ wasn't calculated. Adding the shift gives 1.66 eV.

F3-5, an ordering of polymorph F3, has 64 atoms in the cell that was calculated.
Its relaxation, from the learned potential's structure, with the volume in Å³/atom, the pressure in GPa, the largest force in eV/Å and the energy in meV/atom above the last step's:
30.384 +0.97 0.152 +2.31
30.995 +0.50 0.155 +1.36
31.116 +0.19 0.173 +0.45
31.084 -0.07 0.072 +0.13
31.126 -0.01 0.033 0.00
Relaxed:
P1; a 12.120, b 12.131, c 15.352, α 90.2, β 90.1, γ 118.0
Li 0.098 0.836 0.431
Li 0.132 0.171 0.496
Li 0.240 0.577 0.424
Li 0.963 0.910 0.572
La 0.350 0.666 0.662
La 0.674 0.340 0.674
La 0.804 0.017 0.424
La 0.357 0.674 0.184
Y 0.665 0.343 0.419
Y 0.351 0.676 0.923
Y 0.684 0.344 0.172
Y 0.684 0.345 0.925
Ge 0.512 0.984 0.543
Ge 0.523 0.991 0.297
Ge 0.988 0.513 0.549
Ge 0.990 0.517 0.297
Ge 0.465 0.461 0.801
Ge 0.457 0.451 0.544
Ge 0.521 0.989 0.046
Ge 0.521 0.985 0.796
Ge 0.997 0.516 0.048
Ge 0.995 0.516 0.799
Ge 0.461 0.458 0.296
Ge 0.470 0.466 0.047
Se 0.970 0.381 0.173
Se 0.394 0.993 0.416
Se 0.592 0.588 0.923
Se 0.579 0.578 0.670
Se 0.388 0.964 0.173
Se 0.975 0.383 0.423
Se 0.715 0.179 0.299
Se 0.703 0.171 0.538
Se 0.564 0.824 0.539
Se 0.550 0.810 0.798
Se 0.268 0.447 0.297
Se 0.258 0.429 0.547
Se 0.471 0.270 0.289
Se 0.463 0.263 0.544
Se 0.813 0.542 0.543
Se 0.820 0.549 0.803
Se 0.169 0.706 0.305
Se 0.169 0.700 0.544
Se 0.969 0.380 0.674
Se 0.384 0.959 0.921
Se 0.590 0.564 0.423
Se 0.584 0.590 0.174
Se 0.386 0.966 0.671
Se 0.965 0.378 0.923
Se 0.710 0.169 0.802
Se 0.710 0.174 0.049
Se 0.554 0.815 0.044
Se 0.584 0.837 0.300
Se 0.276 0.465 0.802
Se 0.280 0.469 0.044
Se 0.468 0.271 0.806
Se 0.480 0.279 0.048
Se 0.818 0.543 0.050
Se 0.810 0.540 0.297
Se 0.181 0.703 0.798
Se 0.181 0.704 0.048
Cl 0.167 0.999 0.533
Cl 0.873 0.828 0.437
Cl 0.938 0.086 0.581
Cl 0.034 0.136 0.355
Li has 3 to 5 Se/Cl at 2.26–2.96 Å; La has 7 or 8 Se/Cl at 2.68–3.57 Å; Y has 7 Se at 2.87–3.29 Å; Ge has 4 Se at 2.28–2.49 Å.
By those neighbours, the Li polyhedra share corners and edges with one another and form chains; the La polyhedra share corners with one another and form chains; the Y polyhedra share faces with one another and form isolated groups; the Ge polyhedra share corners with one another and form chains. All the bonds between cations and anions together form a three-dimensional network.

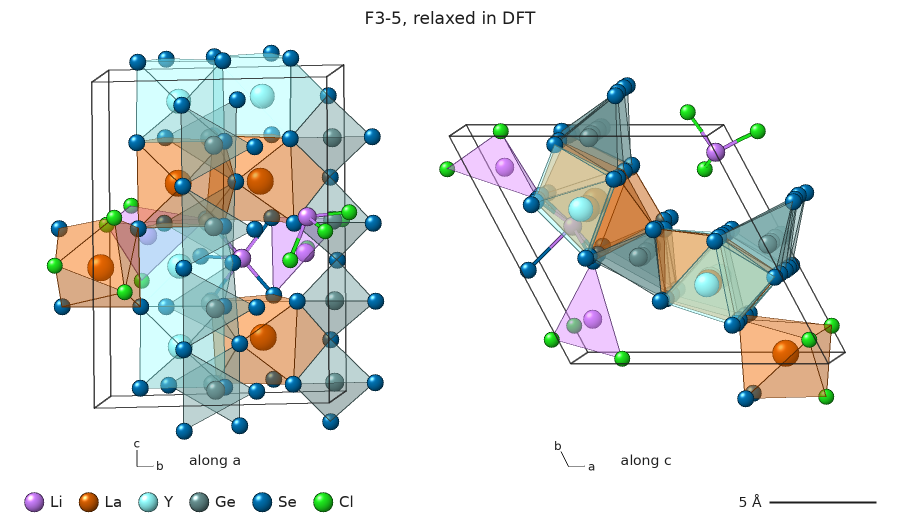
F3-5, relaxed in DFT, seen along a (left) and along c (right), with its conventional cell outlined. Polyhedra are drawn round Li, La, Y and Ge where four to nine neighbours enclose it.

Volume 31.13 Å³/atom. Energy +2.1 meV/atom above DFT's lowest, where the learned potential had +2.2 above its own lowest of these.
On the final k-mesh, 2×2×2, the largest force is 0.037 eV/Å.
The gap is 0.76 eV, and the smallest direct one 0.77 eV.
The valence top lies at k = (0.500, 0.000, 0.000) in the calculated cell's axes, and is 91% Se p. Its inverse masses along x, y and z are 0.04, 0.20 and 2.93 per electron mass.
The conduction bottom lies at k = (0.000, 0.000, 0.000) in the calculated cell's axes, and is 38% Se p, 31% Ge s, 12% Se s, 10% Ge p and 4% Se d. Its inverse masses along x, y and z are 1.82, 3.02 and 7.57 per electron mass.
The relaxation and the bands in r²SCAN+rVV10 took 7029 s on 60 CPU cores (AMD EPYC).
In our DFT code, on that code's own k-mesh, r²SCAN without rVV10 gives a gap of 0.80 eV and the hybrid with 17.7% exact exchange 1.75 eV. That share is 1/ε∞, with ε∞ = 5.64 from r²SCAN's linear response for F1-1, since this one's own ε∞ wasn't calculated. Adding the shift gives 1.71 eV.
The density of states per eV and atom, smeared by 0.1 eV, against the energy in eV from the valence top. An orbital's share counts only what lies in the atoms' spheres. Energies with no states are left out. Columns: total, Cl p, Ge s, Ge p, Se s, Se p, Y d, La d, La f.
-8.0: 0.17 0.00 0.06 0.00 0.03 0.02 0.00 0.00 0.00
-7.8: 0.13 0.00 0.05 0.00 0.02 0.02 0.00 0.00 0.00
-7.6: 0.34 0.00 0.12 0.00 0.06 0.05 0.00 0.00 0.00
-7.4: 0.25 0.00 0.09 0.00 0.05 0.04 0.00 0.00 0.00
-7.2: 0.30 0.00 0.10 0.00 0.06 0.04 0.00 0.00 0.00
-7.0: 0.17 0.00 0.06 0.00 0.04 0.02 0.00 0.00 0.00
-6.8: 0.02 0.00 0.01 0.00 0.01 0.00 0.00 0.00 0.00
-4.8: 0.11 0.00 0.00 0.02 0.00 0.03 0.00 0.00 0.00
-4.6: 0.40 0.00 0.00 0.06 0.00 0.13 0.00 0.00 0.00
-4.4: 0.60 0.00 0.01 0.08 0.01 0.19 0.00 0.00 0.00
-4.2: 0.48 0.00 0.00 0.06 0.01 0.15 0.00 0.00 0.00
-4.0: 0.51 0.01 0.00 0.06 0.01 0.16 0.00 0.00 0.00
-3.8: 0.72 0.03 0.00 0.08 0.01 0.22 0.00 0.00 0.00
-3.6: 0.70 0.04 0.00 0.07 0.01 0.20 0.00 0.00 0.00
-3.4: 0.82 0.07 0.00 0.07 0.01 0.22 0.00 0.01 0.00
-3.2: 0.78 0.07 0.00 0.07 0.01 0.21 0.00 0.01 0.00
-3.0: 0.82 0.06 0.00 0.08 0.01 0.25 0.00 0.00 0.00
-2.8: 0.80 0.07 0.00 0.07 0.01 0.24 0.00 0.01 0.00
-2.6: 0.66 0.07 0.00 0.04 0.01 0.19 0.00 0.00 0.00
-2.4: 0.57 0.07 0.00 0.02 0.00 0.16 0.01 0.00 0.00
-2.2: 0.72 0.06 0.00 0.01 0.01 0.24 0.01 0.01 0.00
-2.0: 0.86 0.05 0.00 0.02 0.01 0.32 0.01 0.01 0.00
-1.8: 0.91 0.04 0.00 0.02 0.01 0.36 0.02 0.01 0.00
-1.6: 0.90 0.02 0.00 0.01 0.01 0.38 0.02 0.01 0.00
-1.4: 0.96 0.01 0.00 0.02 0.01 0.42 0.03 0.01 0.00
-1.2: 0.93 0.01 0.00 0.01 0.01 0.43 0.03 0.01 0.00
-1.0: 1.01 0.01 0.00 0.01 0.01 0.48 0.03 0.01 0.00
-0.8: 1.00 0.01 0.00 0.01 0.00 0.50 0.02 0.01 0.00
-0.6: 0.73 0.00 0.00 0.01 0.00 0.37 0.01 0.00 0.00
-0.4: 0.49 0.00 0.00 0.00 0.00 0.26 0.00 0.00 0.00
-0.2: 0.30 0.00 0.00 0.00 0.00 0.16 0.00 0.00 0.00
0.0: 0.10 0.00 0.00 0.00 0.00 0.05 0.00 0.00 0.00
0.2: 0.01 0.00 0.00 0.00 0.00 0.00 0.00 0.00 0.00
0.8: 0.02 0.00 0.00 0.00 0.00 0.00 0.00 0.00 0.00
1.0: 0.03 0.00 0.00 0.00 0.00 0.01 0.00 0.00 0.00
1.2: 0.07 0.00 0.01 0.00 0.00 0.02 0.00 0.00 0.00
1.4: 0.10 0.00 0.02 0.01 0.00 0.02 0.00 0.00 0.00
1.6: 0.15 0.00 0.03 0.01 0.01 0.04 0.00 0.00 0.00
1.8: 0.27 0.00 0.05 0.01 0.01 0.08 0.01 0.00 0.00
2.0: 0.31 0.00 0.06 0.01 0.01 0.09 0.01 0.01 0.01
2.2: 0.31 0.00 0.05 0.01 0.01 0.09 0.01 0.01 0.01
2.4: 0.25 0.00 0.04 0.01 0.00 0.07 0.02 0.01 0.01
2.6: 0.33 0.00 0.03 0.01 0.01 0.06 0.03 0.02 0.05
2.8: 0.63 0.00 0.03 0.02 0.01 0.07 0.04 0.02 0.26
3.0: 1.04 0.00 0.01 0.02 0.01 0.04 0.04 0.02 0.70
3.2: 1.57 0.00 0.01 0.03 0.01 0.04 0.05 0.03 1.15
3.4: 1.88 0.00 0.01 0.03 0.01 0.06 0.06 0.05 1.36
3.6: 0.71 0.00 0.01 0.03 0.01 0.06 0.07 0.05 0.24
3.8: 0.68 0.00 0.01 0.06 0.01 0.06 0.10 0.06 0.08
4.0: 0.82 0.00 0.01 0.07 0.02 0.07 0.13 0.09 0.05
4.2: 0.72 0.00 0.00 0.07 0.01 0.07 0.12 0.07 0.03

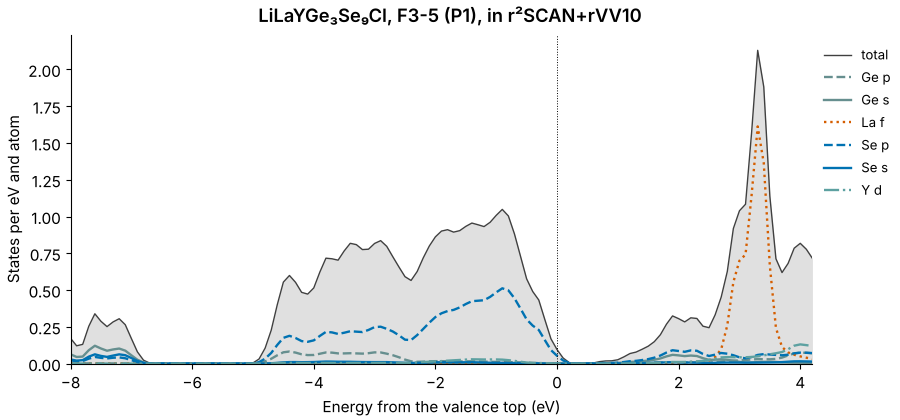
Density of states of F3-5, smeared by 0.1 eV. The gap on the k-mesh is 0.76 eV. The valence top has most weight on Se p, and the conduction bottom on Se p. No bands along a path were calculated for this cell of 64 atoms.

S14, an ordered state, has 64 atoms in the cell that was calculated.
Its relaxation, from the learned potential's structure, with the volume in Å³/atom, the pressure in GPa, the largest force in eV/Å and the energy in meV/atom above the last step's:
30.471 +0.97 0.156 +2.21
31.084 +0.51 0.162 +1.54
31.138 +0.21 0.134 +0.30
31.093 -0.08 0.075 +0.18
31.132 +0.01 0.021 0.00
Relaxed:
P1; a 12.131, b 12.141, c 15.373, α 89.9, β 89.3, γ 61.6
Li 0.992 0.809 0.684
Li 0.863 0.182 0.661
Li 0.736 0.598 0.573
Li 0.924 0.972 0.528
La 0.636 0.679 0.334
La 0.338 0.332 0.573
La 0.194 0.023 0.585
La 0.647 0.670 0.814
Y 0.306 0.351 0.320
Y 0.639 0.680 0.073
Y 0.310 0.348 0.829
Y 0.304 0.352 0.074
Ge 0.465 0.996 0.447
Ge 0.486 0.990 0.696
Ge 0.000 0.524 0.449
Ge 0.006 0.514 0.702
Ge 0.520 0.474 0.197
Ge 0.533 0.461 0.445
Ge 0.478 0.993 0.947
Ge 0.472 0.995 0.196
Ge 0.998 0.520 0.950
Ge 0.994 0.523 0.199
Ge 0.534 0.459 0.699
Ge 0.523 0.473 0.950
Se 0.026 0.382 0.827
Se 0.582 0.023 0.565
Se 0.402 0.602 0.073
Se 0.407 0.597 0.325
Se 0.616 0.965 0.821
Se 0.025 0.385 0.576
Se 0.289 0.172 0.706
Se 0.270 0.179 0.444
Se 0.414 0.836 0.455
Se 0.281 0.180 0.199
Se 0.734 0.437 0.695
Se 0.725 0.453 0.448
Se 0.529 0.271 0.716
Se 0.531 0.271 0.429
Se 0.181 0.545 0.447
Se 0.172 0.551 0.199
Se 0.830 0.706 0.694
Se 0.819 0.711 0.455
Se 0.023 0.387 0.324
Se 0.611 0.967 0.072
Se 0.404 0.563 0.574
Se 0.415 0.598 0.821
Se 0.438 0.823 0.196
Se 0.027 0.384 0.075
Se 0.603 0.969 0.324
Se 0.286 0.177 0.951
Se 0.444 0.821 0.948
Se 0.442 0.825 0.685
Se 0.712 0.472 0.195
Se 0.716 0.467 0.952
Se 0.508 0.288 0.194
Se 0.510 0.288 0.952
Se 0.174 0.550 0.950
Se 0.182 0.545 0.704
Se 0.809 0.710 0.196
Se 0.812 0.708 0.950
Cl 0.827 0.008 0.662
Cl 0.127 0.831 0.573
Cl 0.960 0.141 0.507
Cl 0.053 0.089 0.733
Li has 3 or 4 Se/Cl at 2.29–2.94 Å; La has 7 to 9 Se/Cl at 2.70–3.54 Å; Y has 7 or 8 Se at 2.87–3.42 Å; Ge has 4 Se at 2.28–2.51 Å.
By those neighbours, the Li polyhedra share corners and edges with one another and form chains; the La polyhedra share corners and edges with one another and form isolated groups; the Y polyhedra share faces with one another and form isolated groups; the Ge polyhedra share corners with one another and form chains. All the bonds between cations and anions together form a three-dimensional network.

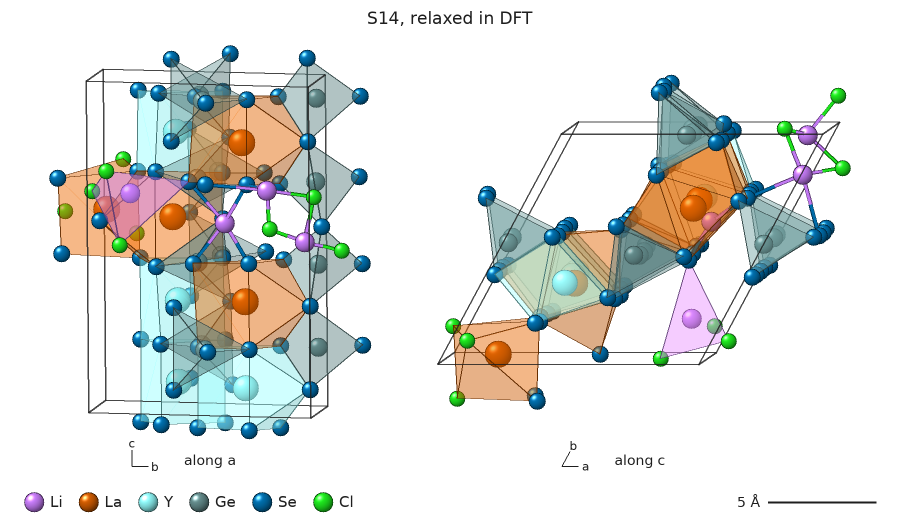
S14, relaxed in DFT, seen along a (left) and along c (right), with its conventional cell outlined. Polyhedra are drawn round Li, La, Y and Ge where four to nine neighbours enclose it.

Volume 31.13 Å³/atom. Energy +1.6 meV/atom above DFT's lowest, where the learned potential had +2.1 above its own lowest of these.
On the final k-mesh, 2×2×2, the largest force is 0.065 eV/Å.
The gap is 0.73 eV, and the smallest direct one 0.74 eV.
The valence top lies at k = (0.500, 0.000, 0.000) in the calculated cell's axes, and is 91% Se p. Its inverse masses along x, y and z are 0.00, 0.19 and 2.93 per electron mass.
The conduction bottom lies at k = (0.000, 0.000, 0.000) in the calculated cell's axes, and is 40% Se p, 30% Ge s, 12% Se s, 9% Ge p and 4% Se d. Its inverse masses along x, y and z are 1.66, 2.96 and 7.25 per electron mass.
The relaxation and the bands in r²SCAN+rVV10 took 7694 s on 60 CPU cores (AMD EPYC).
In our DFT code, on that code's own k-mesh, r²SCAN without rVV10 gives a gap of 0.77 eV and the hybrid with 17.7% exact exchange 1.71 eV. That share is 1/ε∞, with ε∞ = 5.64 from r²SCAN's linear response for F1-1, since this one's own ε∞ wasn't calculated. Adding the shift gives 1.68 eV.
The density of states per eV and atom, smeared by 0.1 eV, against the energy in eV from the valence top. An orbital's share counts only what lies in the atoms' spheres. Energies with no states are left out. Columns: total, Cl p, Ge s, Ge p, Se s, Se p, Y d, La d, La f.
-8.0: 0.16 0.00 0.06 0.00 0.03 0.02 0.00 0.00 0.00
-7.8: 0.17 0.00 0.06 0.00 0.03 0.02 0.00 0.00 0.00
-7.6: 0.33 0.00 0.12 0.00 0.06 0.04 0.00 0.00 0.00
-7.4: 0.25 0.00 0.09 0.00 0.05 0.03 0.00 0.00 0.00
-7.2: 0.30 0.00 0.10 0.00 0.06 0.04 0.00 0.00 0.00
-7.0: 0.15 0.00 0.05 0.00 0.03 0.02 0.00 0.00 0.00
-6.8: 0.02 0.00 0.01 0.00 0.00 0.00 0.00 0.00 0.00
-5.0: 0.01 0.00 0.00 0.00 0.00 0.00 0.00 0.00 0.00
-4.8: 0.14 0.00 0.00 0.02 0.00 0.04 0.00 0.00 0.00
-4.6: 0.43 0.00 0.00 0.06 0.01 0.14 0.00 0.00 0.00
-4.4: 0.60 0.00 0.01 0.08 0.01 0.19 0.00 0.00 0.00
-4.2: 0.49 0.01 0.00 0.06 0.01 0.15 0.00 0.00 0.00
-4.0: 0.59 0.02 0.00 0.06 0.01 0.17 0.00 0.00 0.00
-3.8: 0.73 0.04 0.00 0.07 0.01 0.21 0.00 0.00 0.00
-3.6: 0.73 0.05 0.00 0.07 0.01 0.20 0.00 0.00 0.00
-3.4: 0.82 0.06 0.00 0.07 0.01 0.22 0.00 0.01 0.00
-3.2: 0.78 0.07 0.00 0.07 0.01 0.22 0.00 0.01 0.00
-3.0: 0.82 0.06 0.00 0.08 0.01 0.25 0.00 0.00 0.00
-2.8: 0.72 0.06 0.00 0.06 0.01 0.22 0.00 0.00 0.00
-2.6: 0.65 0.07 0.00 0.04 0.01 0.19 0.00 0.00 0.00
-2.4: 0.66 0.08 0.00 0.02 0.00 0.18 0.01 0.00 0.00
-2.2: 0.71 0.05 0.00 0.01 0.01 0.25 0.01 0.01 0.00
-2.0: 0.82 0.03 0.00 0.02 0.01 0.32 0.02 0.01 0.00
-1.8: 0.87 0.02 0.00 0.02 0.01 0.36 0.02 0.01 0.00
-1.6: 0.94 0.02 0.00 0.02 0.01 0.40 0.03 0.01 0.00
-1.4: 0.91 0.01 0.00 0.01 0.01 0.41 0.03 0.01 0.00
-1.2: 0.98 0.01 0.00 0.01 0.01 0.46 0.03 0.01 0.00
-1.0: 1.00 0.01 0.00 0.01 0.01 0.48 0.03 0.01 0.00
-0.8: 0.94 0.01 0.00 0.01 0.00 0.47 0.02 0.01 0.00
-0.6: 0.67 0.00 0.00 0.01 0.00 0.34 0.01 0.01 0.00
-0.4: 0.44 0.00 0.00 0.00 0.00 0.23 0.00 0.00 0.00
-0.2: 0.31 0.00 0.00 0.00 0.00 0.17 0.00 0.00 0.00
0.0: 0.09 0.00 0.00 0.00 0.00 0.05 0.00 0.00 0.00
0.2: 0.01 0.00 0.00 0.00 0.00 0.00 0.00 0.00 0.00
0.6: 0.01 0.00 0.00 0.00 0.00 0.00 0.00 0.00 0.00
0.8: 0.02 0.00 0.00 0.00 0.00 0.00 0.00 0.00 0.00
1.0: 0.03 0.00 0.01 0.00 0.00 0.01 0.00 0.00 0.00
1.2: 0.07 0.00 0.01 0.01 0.00 0.02 0.00 0.00 0.00
1.4: 0.11 0.00 0.02 0.01 0.00 0.03 0.00 0.00 0.00
1.6: 0.17 0.00 0.03 0.01 0.01 0.05 0.00 0.00 0.00
1.8: 0.27 0.00 0.05 0.01 0.01 0.08 0.01 0.00 0.00
2.0: 0.30 0.00 0.06 0.01 0.01 0.09 0.01 0.00 0.01
2.2: 0.31 0.00 0.05 0.01 0.01 0.09 0.02 0.01 0.01
2.4: 0.25 0.00 0.03 0.01 0.00 0.06 0.02 0.01 0.02
2.6: 0.43 0.00 0.03 0.01 0.01 0.06 0.04 0.02 0.12
2.8: 0.96 0.00 0.02 0.02 0.01 0.06 0.04 0.02 0.59
3.0: 0.70 0.00 0.01 0.02 0.01 0.04 0.05 0.02 0.37
3.2: 1.15 0.00 0.01 0.03 0.01 0.04 0.05 0.03 0.76
3.4: 2.01 0.00 0.01 0.03 0.01 0.07 0.06 0.04 1.47
3.6: 0.90 0.00 0.01 0.03 0.01 0.06 0.07 0.05 0.41
3.8: 0.74 0.00 0.01 0.06 0.01 0.06 0.10 0.07 0.10
4.0: 0.76 0.00 0.01 0.07 0.01 0.07 0.12 0.07 0.05
4.2: 0.69 0.00 0.00 0.07 0.01 0.07 0.11 0.07 0.03

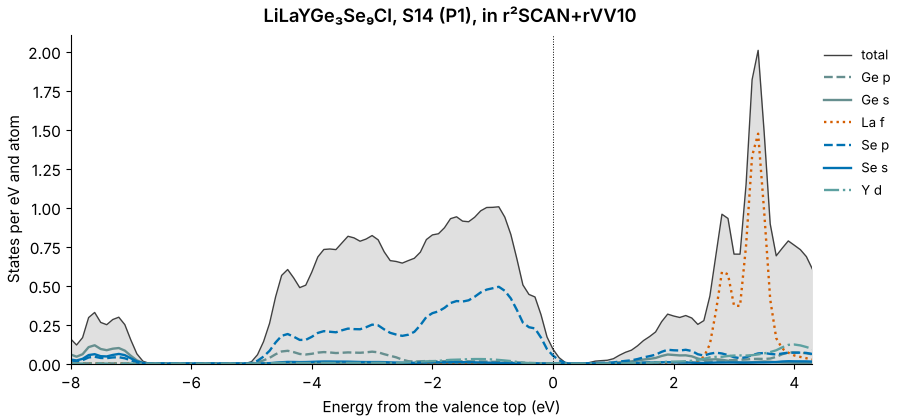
Density of states of S14, smeared by 0.1 eV. The gap on the k-mesh is 0.73 eV. The valence top has most weight on Se p, and the conduction bottom on Se p. No bands along a path were calculated for this cell of 64 atoms.

S19, an ordered state, has 64 atoms in the cell that was calculated.
Its relaxation, from the learned potential's structure, with the volume in Å³/atom, the pressure in GPa, the largest force in eV/Å and the energy in meV/atom above the last step's:
30.567 +0.94 0.145 +2.22
31.182 +0.52 0.149 +1.41
31.202 +0.15 0.124 +0.24
31.256 -0.10 0.116 +0.20
31.280 -0.01 0.032 0.00
Relaxed:
P1; a 12.104, b 12.261, c 15.416, α 90.2, β 90.3, γ 118.9
Li 0.976 0.052 0.369
Li 0.253 0.146 0.292
Li 0.631 0.296 0.555
Li 0.984 0.040 0.179
La 0.665 0.355 0.303
La 0.020 0.793 0.286
La 0.663 0.351 0.035
La 0.327 0.667 0.544
Y 0.349 0.693 0.038
Y 0.355 0.688 0.289
Y 0.663 0.344 0.777
Y 0.336 0.683 0.793
Ge 0.987 0.511 0.164
Ge 0.989 0.525 0.417
Ge 0.518 0.000 0.422
Ge 0.512 0.992 0.668
Ge 0.461 0.474 0.164
Ge 0.454 0.467 0.416
Ge 0.979 0.519 0.663
Ge 0.986 0.519 0.911
Ge 0.514 0.996 0.914
Ge 0.516 0.001 0.165
Ge 0.456 0.463 0.667
Ge 0.463 0.473 0.911
Se 0.374 0.964 0.542
Se 0.953 0.385 0.293
Se 0.593 0.585 0.040
Se 0.584 0.588 0.291
Se 0.021 0.419 0.538
Se 0.385 0.979 0.291
Se 0.177 0.716 0.403
Se 0.174 0.705 0.167
Se 0.833 0.584 0.414
Se 0.826 0.566 0.164
Se 0.449 0.273 0.662
Se 0.440 0.274 0.420
Se 0.266 0.473 0.400
Se 0.278 0.491 0.160
Se 0.547 0.825 0.416
Se 0.548 0.828 0.164
Se 0.699 0.175 0.665
Se 0.705 0.186 0.425
Se 0.381 0.975 0.040
Se 0.959 0.384 0.787
Se 0.560 0.598 0.541
Se 0.589 0.591 0.789
Se 0.956 0.383 0.038
Se 0.373 0.965 0.792
Se 0.171 0.710 0.921
Se 0.162 0.713 0.676
Se 0.811 0.549 0.901
Se 0.791 0.519 0.643
Se 0.446 0.277 0.166
Se 0.452 0.279 0.905
Se 0.277 0.485 0.920
Se 0.264 0.465 0.680
Se 0.545 0.822 0.916
Se 0.538 0.815 0.673
Se 0.704 0.186 0.168
Se 0.701 0.183 0.908
Cl 0.093 0.201 0.271
Cl 0.847 0.884 0.275
Cl 0.130 0.974 0.159
Cl 0.121 0.985 0.406
Li has 3 or 5 Se/Cl at 2.25–3.00 Å; La has 7 to 9 Se/Cl at 2.77–3.47 Å; Y has 7 Se at 2.85–3.41 Å; Ge has 4 Se at 2.29–2.52 Å.
By those neighbours, the Li polyhedra share corners and edges with one another and form isolated groups; the La polyhedra share corners, edges and faces with one another and form isolated groups; the Y polyhedra share faces with one another and form isolated groups; the Ge polyhedra share corners with one another and form chains. All the bonds between cations and anions together form a three-dimensional network.

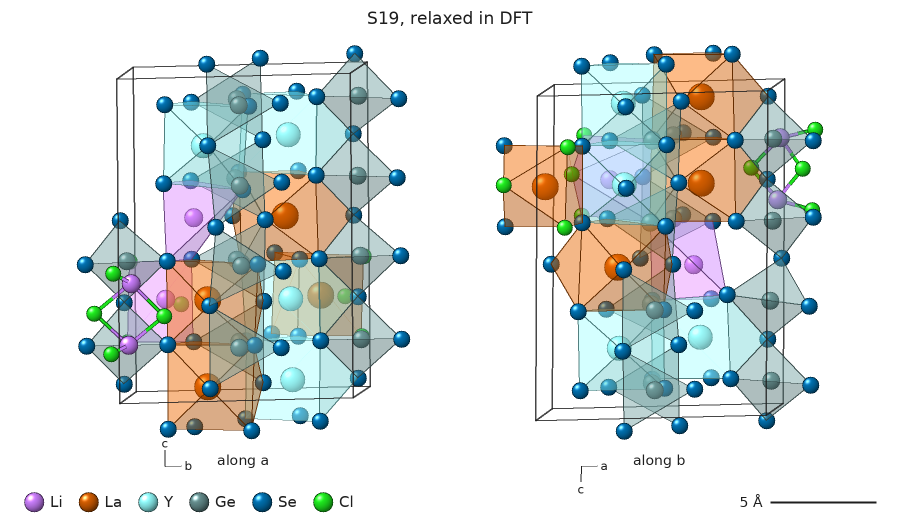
S19, relaxed in DFT, seen along a (left) and along b (right), with its conventional cell outlined. Polyhedra are drawn round Li, La, Y and Ge where four to nine neighbours enclose it.

Volume 31.28 Å³/atom. Energy +2.4 meV/atom above DFT's lowest, where the learned potential had +2.7 above its own lowest of these.
On the final k-mesh, 2×2×2, the largest force is 0.048 eV/Å.
The gap is 0.73 eV, and the smallest direct one 0.74 eV.
The valence top lies at k = (0.000, 0.500, 0.000) in the calculated cell's axes, and is 91% Se p. Its inverse masses along x, y and z are 0.18, 0.02 and 1.78 per electron mass.
The conduction bottom lies at k = (0.000, 0.000, 0.000) in the calculated cell's axes, and is 41% Se p, 29% Ge s, 11% Se s, 9% Ge p and 4% Se d. Its inverse masses along x, y and z are 1.81, 2.65 and 6.94 per electron mass.
The relaxation and the bands in r²SCAN+rVV10 took 9010 s on 60 CPU cores (AMD EPYC).
In our DFT code, on that code's own k-mesh, r²SCAN without rVV10 gives a gap of 0.76 eV and the hybrid with 17.7% exact exchange 1.70 eV. That share is 1/ε∞, with ε∞ = 5.64 from r²SCAN's linear response for F1-1, since this one's own ε∞ wasn't calculated. Adding the shift gives 1.67 eV.
The density of states per eV and atom, smeared by 0.1 eV, against the energy in eV from the valence top. An orbital's share counts only what lies in the atoms' spheres. Energies with no states are left out. Columns: total, Cl p, Ge s, Ge p, Se s, Se p, Y d, La d, La f.
-8.0: 0.16 0.00 0.06 0.00 0.03 0.02 0.00 0.00 0.00
-7.8: 0.18 0.00 0.07 0.00 0.03 0.02 0.00 0.00 0.00
-7.6: 0.33 0.00 0.12 0.00 0.06 0.04 0.00 0.00 0.00
-7.4: 0.18 0.00 0.06 0.00 0.03 0.02 0.00 0.00 0.00
-7.2: 0.28 0.00 0.09 0.00 0.05 0.04 0.00 0.00 0.00
-7.0: 0.21 0.00 0.07 0.00 0.04 0.03 0.00 0.00 0.00
-6.8: 0.03 0.00 0.01 0.00 0.01 0.00 0.00 0.00 0.00
-5.0: 0.05 0.00 0.00 0.01 0.00 0.02 0.00 0.00 0.00
-4.8: 0.17 0.00 0.00 0.02 0.00 0.06 0.00 0.00 0.00
-4.6: 0.40 0.00 0.00 0.05 0.01 0.13 0.00 0.00 0.00
-4.4: 0.58 0.01 0.01 0.07 0.01 0.18 0.00 0.00 0.00
-4.2: 0.51 0.02 0.00 0.06 0.01 0.15 0.00 0.00 0.00
-4.0: 0.60 0.03 0.00 0.06 0.01 0.17 0.00 0.00 0.00
-3.8: 0.70 0.04 0.00 0.07 0.01 0.20 0.00 0.00 0.00
-3.6: 0.87 0.09 0.00 0.07 0.01 0.21 0.00 0.01 0.00
-3.4: 0.80 0.07 0.00 0.07 0.01 0.21 0.00 0.00 0.00
-3.2: 0.77 0.05 0.00 0.07 0.01 0.23 0.00 0.00 0.00
-3.0: 0.83 0.06 0.00 0.08 0.01 0.25 0.00 0.00 0.00
-2.8: 0.78 0.08 0.00 0.06 0.01 0.22 0.01 0.00 0.00
-2.6: 0.64 0.06 0.00 0.04 0.01 0.19 0.01 0.00 0.00
-2.4: 0.62 0.07 0.00 0.02 0.01 0.19 0.01 0.00 0.00
-2.2: 0.61 0.03 0.00 0.01 0.01 0.23 0.01 0.01 0.00
-2.0: 0.76 0.02 0.00 0.01 0.01 0.30 0.01 0.01 0.00
-1.8: 0.86 0.02 0.00 0.01 0.01 0.36 0.02 0.01 0.00
-1.6: 0.93 0.01 0.00 0.01 0.01 0.41 0.02 0.01 0.00
-1.4: 0.96 0.01 0.00 0.01 0.01 0.43 0.03 0.01 0.00
-1.2: 1.00 0.01 0.00 0.01 0.01 0.46 0.03 0.01 0.00
-1.0: 0.94 0.01 0.00 0.01 0.01 0.46 0.03 0.01 0.00
-0.8: 0.89 0.00 0.00 0.01 0.00 0.44 0.02 0.01 0.00
-0.6: 0.69 0.00 0.00 0.01 0.00 0.35 0.02 0.01 0.00
-0.4: 0.39 0.00 0.00 0.00 0.00 0.20 0.00 0.00 0.00
-0.2: 0.35 0.00 0.00 0.00 0.00 0.19 0.00 0.00 0.00
0.0: 0.17 0.00 0.00 0.00 0.00 0.09 0.00 0.00 0.00
0.2: 0.01 0.00 0.00 0.00 0.00 0.00 0.00 0.00 0.00
0.6: 0.01 0.00 0.00 0.00 0.00 0.00 0.00 0.00 0.00
0.8: 0.02 0.00 0.00 0.00 0.00 0.01 0.00 0.00 0.00
1.0: 0.03 0.00 0.01 0.00 0.00 0.01 0.00 0.00 0.00
1.2: 0.08 0.00 0.01 0.01 0.00 0.02 0.00 0.00 0.00
1.4: 0.15 0.00 0.03 0.01 0.01 0.04 0.00 0.00 0.00
1.6: 0.16 0.00 0.03 0.01 0.01 0.04 0.00 0.00 0.00
1.8: 0.25 0.00 0.05 0.01 0.01 0.07 0.01 0.00 0.01
2.0: 0.30 0.00 0.05 0.01 0.01 0.08 0.01 0.01 0.01
2.2: 0.29 0.00 0.05 0.01 0.01 0.08 0.01 0.01 0.01
2.4: 0.32 0.00 0.04 0.01 0.01 0.07 0.02 0.01 0.03
2.6: 0.45 0.00 0.02 0.01 0.01 0.06 0.03 0.02 0.15
2.8: 1.00 0.00 0.02 0.02 0.01 0.06 0.04 0.02 0.64
3.0: 1.09 0.00 0.01 0.02 0.01 0.05 0.05 0.03 0.69
3.2: 1.54 0.00 0.01 0.03 0.01 0.05 0.05 0.03 1.10
3.4: 1.09 0.00 0.01 0.03 0.01 0.05 0.06 0.05 0.65
3.6: 1.02 0.00 0.01 0.04 0.01 0.06 0.08 0.06 0.48
3.8: 0.75 0.00 0.01 0.06 0.01 0.07 0.11 0.06 0.12
4.0: 0.73 0.00 0.01 0.07 0.01 0.07 0.12 0.06 0.04
4.2: 0.66 0.00 0.00 0.06 0.01 0.07 0.11 0.06 0.03

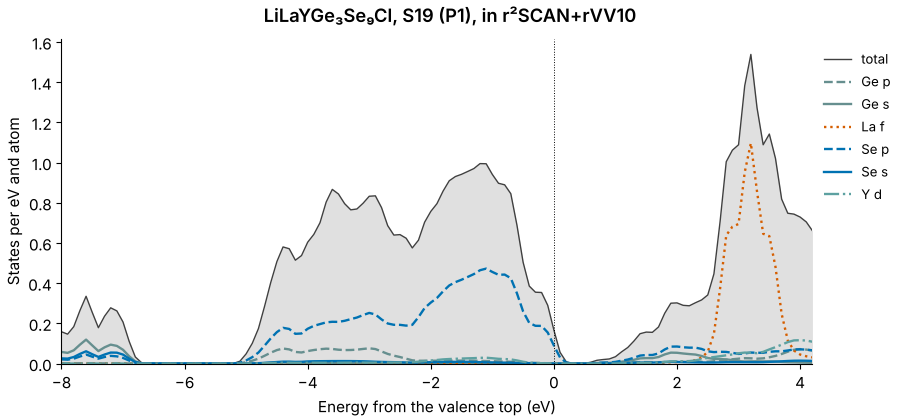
Density of states of S19, smeared by 0.1 eV. The gap on the k-mesh is 0.73 eV. The valence top has most weight on Se p, and the conduction bottom on Se p. No bands along a path were calculated for this cell of 64 atoms.

S23, an ordered state, has 64 atoms in the cell that was calculated.
Its relaxation, from the learned potential's structure, with the volume in Å³/atom, the pressure in GPa, the largest force in eV/Å and the energy in meV/atom above the last step's:
30.453 +0.96 0.153 +2.18
31.066 +0.58 0.142 +1.26
31.231 +0.07 0.086 +0.20
31.022 0.00 0.050 +0.09
31.049 +0.06 0.026 0.00
Relaxed:
P1; a 12.034, b 12.228, c 15.361, α 90.0, β 90.1, γ 118.5
Li 0.138 0.936 0.631
Li 0.785 0.866 0.570
Li 0.413 0.750 0.575
Li 0.044 0.981 0.461
La 0.339 0.653 0.338
La 0.677 0.346 0.577
La 0.985 0.206 0.578
La 0.333 0.650 0.816
Y 0.658 0.315 0.323
Y 0.327 0.652 0.077
Y 0.656 0.317 0.831
Y 0.650 0.314 0.077
Ge 0.019 0.482 0.453
Ge 0.015 0.476 0.704
Ge 0.485 0.011 0.450
Ge 0.484 0.012 0.703
Ge 0.538 0.531 0.200
Ge 0.552 0.541 0.450
Ge 0.013 0.481 0.953
Ge 0.014 0.482 0.202
Ge 0.483 0.004 0.952
Ge 0.484 0.005 0.201
Ge 0.549 0.542 0.703
Ge 0.537 0.531 0.953
Se 0.619 0.028 0.827
Se 0.989 0.584 0.580
Se 0.414 0.405 0.077
Se 0.413 0.422 0.329
Se 0.041 0.613 0.825
Se 0.619 0.027 0.577
Se 0.830 0.283 0.711
Se 0.834 0.288 0.445
Se 0.185 0.439 0.463
Se 0.190 0.453 0.201
Se 0.563 0.736 0.699
Se 0.572 0.738 0.454
Se 0.740 0.539 0.719
Se 0.740 0.535 0.433
Se 0.463 0.189 0.449
Se 0.452 0.179 0.202
Se 0.292 0.832 0.695
Se 0.296 0.830 0.457
Se 0.621 0.029 0.325
Se 0.041 0.618 0.077
Se 0.445 0.412 0.576
Se 0.413 0.420 0.825
Se 0.044 0.617 0.330
Se 0.622 0.037 0.076
Se 0.828 0.292 0.200
Se 0.826 0.291 0.954
Se 0.189 0.452 0.955
Se 0.179 0.429 0.697
Se 0.542 0.722 0.197
Se 0.539 0.721 0.956
Se 0.724 0.517 0.199
Se 0.724 0.519 0.955
Se 0.452 0.179 0.951
Se 0.460 0.189 0.704
Se 0.297 0.818 0.201
Se 0.296 0.818 0.953
Cl 0.954 0.819 0.554
Cl 0.173 0.131 0.564
Cl 0.882 0.028 0.447
Cl 0.880 0.012 0.688
Li has 3 to 5 Se/Cl at 2.25–3.10 Å (uncounted ones from 3.10); La has 7 to 9 Se/Cl at 2.68–3.62 Å; Y has 7 Se at 2.86–3.35 Å; Ge has 4 Se at 2.30–2.48 Å.
By those neighbours, the Li polyhedra share corners and edges with one another and form chains; the La polyhedra share corners and edges with one another and form isolated groups; the Y polyhedra share faces with one another and form isolated groups; the Ge polyhedra share corners with one another and form chains. All the bonds between cations and anions together form a three-dimensional network.

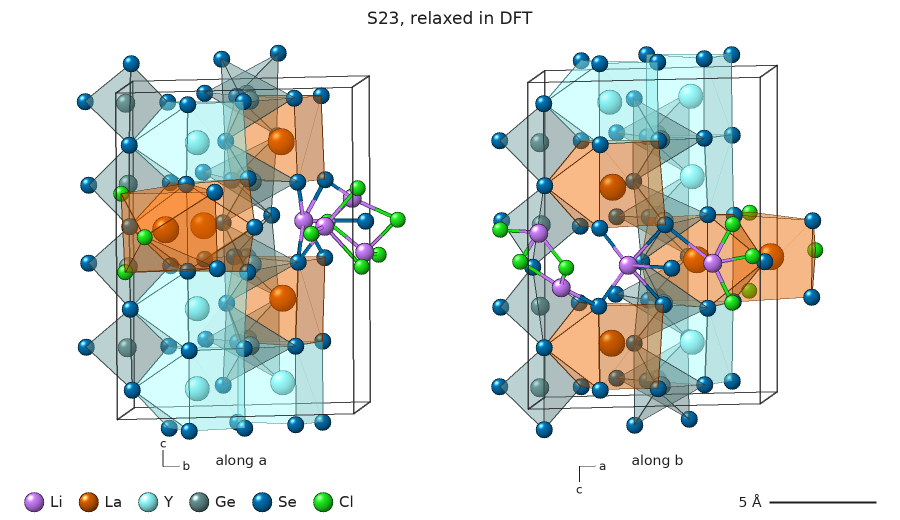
S23, relaxed in DFT, seen along a (left) and along b (right), with its conventional cell outlined. Polyhedra are drawn round La, Y and Ge.

Volume 31.05 Å³/atom. Energy +2.5 meV/atom above DFT's lowest, where the learned potential had +3.0 above its own lowest of these.
On the final k-mesh, 2×2×2, the largest force is 0.044 eV/Å.
The gap is 0.76 eV, and direct to within 0.005 eV.
The valence top lies at k = (0.000, 0.500, 0.000) in the calculated cell's axes, and is 91% Se p. Its inverse masses along x, y and z are 0.27, -0.01 and 3.04 per electron mass.
The conduction bottom lies at k = (0.000, 0.000, 0.000) in the calculated cell's axes, and is 40% Se p, 30% Ge s, 12% Se s, 9% Ge p and 4% Se d. Its inverse masses along x, y and z are 1.82, 2.81 and 7.24 per electron mass.
The relaxation and the bands in r²SCAN+rVV10 took 9020 s on 60 CPU cores (AMD EPYC).
In our DFT code, on that code's own k-mesh, r²SCAN without rVV10 gives a gap of 0.79 eV and the hybrid with 17.7% exact exchange 1.73 eV. That share is 1/ε∞, with ε∞ = 5.64 from r²SCAN's linear response for F1-1, since this one's own ε∞ wasn't calculated. Adding the shift gives 1.70 eV.
The density of states per eV and atom, smeared by 0.1 eV, against the energy in eV from the valence top. An orbital's share counts only what lies in the atoms' spheres. Energies with no states are left out. Columns: total, Cl p, Ge s, Ge p, Se s, Se p, Y d, La d, La f.
-8.0: 0.16 0.00 0.06 0.00 0.03 0.02 0.00 0.00 0.00
-7.8: 0.17 0.00 0.06 0.00 0.03 0.02 0.00 0.00 0.00
-7.6: 0.33 0.00 0.12 0.00 0.06 0.04 0.00 0.00 0.00
-7.4: 0.25 0.00 0.09 0.00 0.05 0.04 0.00 0.00 0.00
-7.2: 0.30 0.00 0.10 0.00 0.06 0.04 0.00 0.00 0.00
-7.0: 0.14 0.00 0.05 0.00 0.03 0.02 0.00 0.00 0.00
-6.8: 0.01 0.00 0.00 0.00 0.00 0.00 0.00 0.00 0.00
-5.0: 0.01 0.00 0.00 0.00 0.00 0.00 0.00 0.00 0.00
-4.8: 0.15 0.00 0.00 0.02 0.00 0.05 0.00 0.00 0.00
-4.6: 0.44 0.00 0.00 0.06 0.01 0.14 0.00 0.00 0.00
-4.4: 0.60 0.00 0.01 0.08 0.01 0.19 0.00 0.00 0.00
-4.2: 0.48 0.01 0.00 0.06 0.01 0.15 0.00 0.00 0.00
-4.0: 0.61 0.02 0.00 0.07 0.01 0.18 0.00 0.00 0.00
-3.8: 0.69 0.03 0.00 0.07 0.01 0.20 0.00 0.00 0.00
-3.6: 0.75 0.05 0.00 0.07 0.01 0.21 0.00 0.00 0.00
-3.4: 0.78 0.06 0.00 0.07 0.01 0.22 0.00 0.00 0.00
-3.2: 0.79 0.07 0.00 0.07 0.01 0.22 0.00 0.01 0.00
-3.0: 0.82 0.06 0.00 0.08 0.01 0.25 0.01 0.00 0.00
-2.8: 0.76 0.07 0.00 0.06 0.01 0.23 0.00 0.00 0.00
-2.6: 0.65 0.08 0.00 0.04 0.01 0.18 0.00 0.00 0.00
-2.4: 0.58 0.06 0.00 0.01 0.00 0.18 0.01 0.00 0.00
-2.2: 0.71 0.05 0.00 0.01 0.01 0.25 0.01 0.01 0.00
-2.0: 0.81 0.03 0.00 0.02 0.01 0.31 0.01 0.01 0.00
-1.8: 0.95 0.04 0.00 0.02 0.01 0.38 0.02 0.01 0.00
-1.6: 0.94 0.02 0.00 0.01 0.01 0.40 0.03 0.01 0.00
-1.4: 0.93 0.01 0.00 0.01 0.01 0.41 0.03 0.01 0.00
-1.2: 0.95 0.01 0.00 0.01 0.01 0.44 0.03 0.01 0.00
-1.0: 1.03 0.01 0.00 0.01 0.01 0.50 0.03 0.01 0.00
-0.8: 0.93 0.01 0.00 0.01 0.00 0.46 0.02 0.01 0.00
-0.6: 0.64 0.00 0.00 0.01 0.00 0.33 0.01 0.00 0.00
-0.4: 0.48 0.00 0.00 0.00 0.00 0.25 0.00 0.00 0.00
-0.2: 0.30 0.00 0.00 0.00 0.00 0.16 0.00 0.00 0.00
0.0: 0.09 0.00 0.00 0.00 0.00 0.05 0.00 0.00 0.00
0.2: 0.01 0.00 0.00 0.00 0.00 0.00 0.00 0.00 0.00
0.8: 0.02 0.00 0.00 0.00 0.00 0.00 0.00 0.00 0.00
1.0: 0.03 0.00 0.00 0.00 0.00 0.01 0.00 0.00 0.00
1.2: 0.07 0.00 0.01 0.01 0.00 0.02 0.00 0.00 0.00
1.4: 0.11 0.00 0.02 0.01 0.00 0.03 0.00 0.00 0.00
1.6: 0.16 0.00 0.03 0.01 0.01 0.04 0.00 0.00 0.00
1.8: 0.28 0.00 0.05 0.01 0.01 0.08 0.01 0.00 0.00
2.0: 0.31 0.00 0.06 0.01 0.01 0.09 0.01 0.01 0.01
2.2: 0.29 0.00 0.05 0.01 0.01 0.08 0.01 0.01 0.01
2.4: 0.25 0.00 0.04 0.01 0.00 0.06 0.02 0.01 0.02
2.6: 0.36 0.00 0.02 0.01 0.01 0.06 0.04 0.02 0.06
2.8: 0.75 0.00 0.03 0.02 0.01 0.07 0.05 0.02 0.36
3.0: 0.96 0.00 0.01 0.02 0.01 0.04 0.05 0.02 0.62
3.2: 1.42 0.00 0.01 0.03 0.01 0.04 0.05 0.03 1.01
3.4: 1.81 0.00 0.01 0.03 0.01 0.06 0.06 0.04 1.30
3.6: 0.85 0.00 0.01 0.03 0.01 0.06 0.08 0.05 0.37
3.8: 0.75 0.00 0.01 0.06 0.01 0.07 0.11 0.06 0.09
4.0: 0.78 0.00 0.01 0.07 0.02 0.07 0.12 0.07 0.06
4.2: 0.67 0.00 0.00 0.06 0.01 0.07 0.11 0.07 0.03

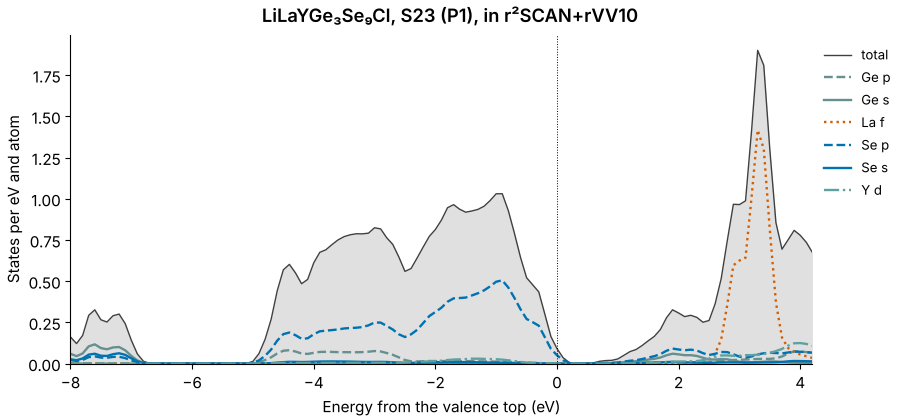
Density of states of S23, smeared by 0.1 eV. The gap on the k-mesh is 0.76 eV. The valence top has most weight on Se p, and the conduction bottom on Se p. No bands along a path were calculated for this cell of 64 atoms.

S33, an ordered state, has 64 atoms in the cell that was calculated.
Its relaxation, from the learned potential's structure, with the volume in Å³/atom, the pressure in GPa, the largest force in eV/Å and the energy in meV/atom above the last step's:
30.537 +0.95 0.154 +2.37
31.152 +0.53 0.158 +1.61
31.342 +0.10 0.206 +0.64
31.199 -0.06 0.073 +0.17
31.182 -0.01 0.195 +0.38
31.257 +0.03 0.042 +0.03
31.251 +0.03 0.022 0.00
Relaxed:
P1; a 12.073, b 12.286, c 15.345, α 89.7, β 89.7, γ 61.5
Li 0.975 0.951 0.339
Li 0.219 0.861 0.454
Li 0.581 0.751 0.425
Li 0.855 0.944 0.508
La 0.670 0.645 0.666
La 0.020 0.198 0.433
La 0.669 0.639 0.188
La 0.349 0.314 0.927
Y 0.344 0.312 0.676
Y 0.338 0.335 0.426
Y 0.677 0.650 0.927
Y 0.346 0.308 0.178
Ge 0.988 0.477 0.548
Ge 0.988 0.469 0.303
Ge 0.515 0.004 0.553
Ge 0.516 0.000 0.301
Ge 0.466 0.525 0.801
Ge 0.457 0.530 0.551
Ge 0.989 0.471 0.052
Ge 0.989 0.473 0.800
Ge 0.520 0.997 0.053
Ge 0.520 0.998 0.800
Ge 0.456 0.530 0.301
Ge 0.465 0.523 0.052
Se 0.380 0.024 0.176
Se 0.996 0.591 0.423
Se 0.580 0.394 0.926
Se 0.592 0.413 0.673
Se 0.960 0.604 0.179
Se 0.385 0.009 0.429
Se 0.179 0.281 0.306
Se 0.178 0.287 0.550
Se 0.827 0.425 0.546
Se 0.810 0.449 0.804
Se 0.437 0.724 0.303
Se 0.438 0.726 0.550
Se 0.267 0.522 0.295
Se 0.269 0.522 0.558
Se 0.537 0.182 0.549
Se 0.553 0.170 0.793
Se 0.704 0.820 0.307
Se 0.709 0.828 0.547
Se 0.382 0.020 0.678
Se 0.970 0.604 0.926
Se 0.564 0.399 0.426
Se 0.591 0.409 0.179
Se 0.962 0.608 0.673
Se 0.384 0.026 0.927
Se 0.172 0.283 0.796
Se 0.172 0.282 0.059
Se 0.811 0.446 0.047
Se 0.831 0.414 0.306
Se 0.467 0.713 0.807
Se 0.466 0.711 0.047
Se 0.275 0.522 0.795
Se 0.275 0.520 0.059
Se 0.554 0.168 0.059
Se 0.537 0.179 0.305
Se 0.708 0.812 0.802
Se 0.707 0.811 0.053
Cl 0.052 0.813 0.451
Cl 0.834 0.121 0.423
Cl 0.121 0.024 0.558
Cl 0.131 0.003 0.315
Li has 3 to 5 Se/Cl at 2.27–2.92 Å; La has 7 or 8 Se/Cl at 2.69–3.40 Å; Y has 7 Se at 2.86–3.40 Å; Ge has 4 Se at 2.29–2.48 Å.
By those neighbours, the Li polyhedra share corners and edges with one another and form chains; the La polyhedra share corners with one another and form isolated groups; the Y polyhedra share faces with one another and form isolated groups; the Ge polyhedra share corners with one another and form chains. All the bonds between cations and anions together form a three-dimensional network.

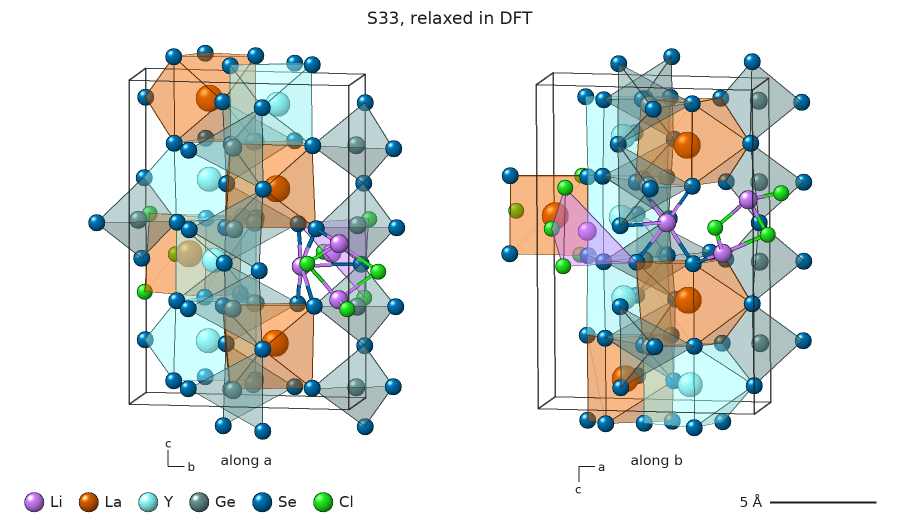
S33, relaxed in DFT, seen along a (left) and along b (right), with its conventional cell outlined. Polyhedra are drawn round Li, La, Y and Ge where four to nine neighbours enclose it.

Volume 31.25 Å³/atom. Energy +3.0 meV/atom above DFT's lowest, where the learned potential had +3.2 above its own lowest of these.
On the final k-mesh, 2×2×2, the largest force is 0.050 eV/Å.
The gap is 0.78 eV, and the smallest direct one 0.79 eV.
The valence top lies at k = (0.000, 0.500, 0.000) in the calculated cell's axes, and is 91% Se p. Its inverse masses along x, y and z are 0.25, 0.04 and 2.96 per electron mass.
The conduction bottom lies at k = (0.000, 0.000, 0.000) in the calculated cell's axes, and is 39% Se p, 30% Ge s, 12% Se s, 9% Ge p and 4% Se d. Its inverse masses along x, y and z are 1.69, 2.82 and 7.34 per electron mass.
The relaxation and the bands in r²SCAN+rVV10 took 9585 s on 60 CPU cores (AMD EPYC), not counting earlier runs of it.
In our DFT code, on that code's own k-mesh, r²SCAN without rVV10 gives a gap of 0.82 eV and the hybrid with 17.7% exact exchange 1.77 eV. That share is 1/ε∞, with ε∞ = 5.64 from r²SCAN's linear response for F1-1, since this one's own ε∞ wasn't calculated. Adding the shift gives 1.73 eV.
The density of states per eV and atom, smeared by 0.1 eV, against the energy in eV from the valence top. An orbital's share counts only what lies in the atoms' spheres. Energies with no states are left out. Columns: total, Cl p, Ge s, Ge p, Se s, Se p, Y d, La d, La f.
-8.0: 0.16 0.00 0.06 0.00 0.03 0.02 0.00 0.00 0.00
-7.8: 0.15 0.00 0.05 0.00 0.03 0.02 0.00 0.00 0.00
-7.6: 0.33 0.00 0.12 0.00 0.06 0.04 0.00 0.00 0.00
-7.4: 0.25 0.00 0.09 0.00 0.05 0.04 0.00 0.00 0.00
-7.2: 0.32 0.00 0.11 0.00 0.07 0.04 0.00 0.00 0.00
-7.0: 0.15 0.00 0.05 0.00 0.03 0.02 0.00 0.00 0.00
-6.8: 0.02 0.00 0.01 0.00 0.00 0.00 0.00 0.00 0.00
-5.0: 0.01 0.00 0.00 0.00 0.00 0.00 0.00 0.00 0.00
-4.8: 0.12 0.00 0.00 0.02 0.00 0.04 0.00 0.00 0.00
-4.6: 0.43 0.00 0.00 0.06 0.01 0.13 0.00 0.00 0.00
-4.4: 0.61 0.00 0.01 0.08 0.01 0.19 0.01 0.00 0.00
-4.2: 0.50 0.01 0.00 0.06 0.01 0.15 0.00 0.00 0.00
-4.0: 0.60 0.02 0.00 0.06 0.01 0.17 0.00 0.00 0.00
-3.8: 0.70 0.03 0.00 0.07 0.01 0.20 0.00 0.00 0.00
-3.6: 0.74 0.05 0.00 0.07 0.01 0.20 0.00 0.00 0.00
-3.4: 0.76 0.06 0.00 0.07 0.01 0.21 0.00 0.00 0.00
-3.2: 0.78 0.07 0.00 0.07 0.01 0.22 0.00 0.01 0.00
-3.0: 0.84 0.07 0.00 0.08 0.01 0.25 0.01 0.00 0.00
-2.8: 0.76 0.06 0.00 0.07 0.01 0.23 0.01 0.00 0.00
-2.6: 0.70 0.09 0.00 0.04 0.01 0.19 0.01 0.00 0.00
-2.4: 0.55 0.06 0.00 0.01 0.00 0.16 0.01 0.00 0.00
-2.2: 0.67 0.04 0.00 0.01 0.01 0.23 0.01 0.01 0.00
-2.0: 0.84 0.03 0.00 0.02 0.01 0.33 0.02 0.01 0.00
-1.8: 0.95 0.03 0.00 0.02 0.01 0.38 0.02 0.01 0.00
-1.6: 0.93 0.02 0.00 0.01 0.01 0.40 0.03 0.01 0.00
-1.4: 0.93 0.01 0.00 0.01 0.01 0.41 0.03 0.01 0.00
-1.2: 0.95 0.01 0.00 0.01 0.01 0.44 0.03 0.01 0.00
-1.0: 1.04 0.01 0.00 0.01 0.01 0.50 0.03 0.01 0.00
-0.8: 0.96 0.01 0.00 0.01 0.00 0.48 0.02 0.01 0.00
-0.6: 0.65 0.00 0.00 0.01 0.00 0.34 0.01 0.00 0.00
-0.4: 0.48 0.00 0.00 0.00 0.00 0.25 0.00 0.00 0.00
-0.2: 0.29 0.00 0.00 0.00 0.00 0.15 0.00 0.00 0.00
0.0: 0.09 0.00 0.00 0.00 0.00 0.05 0.00 0.00 0.00
0.2: 0.01 0.00 0.00 0.00 0.00 0.00 0.00 0.00 0.00
0.8: 0.02 0.00 0.00 0.00 0.00 0.00 0.00 0.00 0.00
1.0: 0.03 0.00 0.00 0.00 0.00 0.01 0.00 0.00 0.00
1.2: 0.07 0.00 0.01 0.01 0.00 0.02 0.00 0.00 0.00
1.4: 0.09 0.00 0.02 0.01 0.00 0.02 0.00 0.00 0.00
1.6: 0.17 0.00 0.03 0.01 0.01 0.04 0.00 0.00 0.00
1.8: 0.28 0.00 0.05 0.01 0.01 0.08 0.01 0.00 0.00
2.0: 0.31 0.00 0.06 0.01 0.01 0.09 0.01 0.01 0.01
2.2: 0.27 0.00 0.05 0.01 0.01 0.08 0.01 0.01 0.01
2.4: 0.28 0.00 0.04 0.01 0.01 0.07 0.02 0.01 0.02
2.6: 0.36 0.00 0.03 0.01 0.01 0.06 0.04 0.02 0.05
2.8: 0.62 0.00 0.02 0.02 0.01 0.07 0.05 0.02 0.24
3.0: 1.10 0.00 0.01 0.02 0.01 0.04 0.05 0.02 0.75
3.2: 1.55 0.00 0.01 0.03 0.01 0.05 0.05 0.03 1.13
3.4: 1.79 0.00 0.01 0.03 0.01 0.06 0.07 0.04 1.28
3.6: 0.76 0.00 0.01 0.03 0.01 0.06 0.08 0.04 0.30
3.8: 0.70 0.00 0.01 0.05 0.01 0.06 0.10 0.06 0.09
4.0: 0.80 0.00 0.00 0.07 0.02 0.07 0.12 0.08 0.05
4.2: 0.68 0.00 0.00 0.07 0.01 0.07 0.11 0.07 0.03

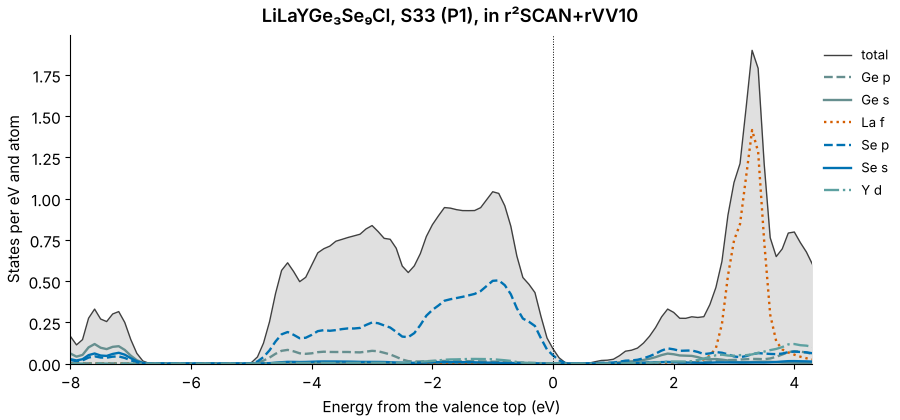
Density of states of S33, smeared by 0.1 eV. The gap on the k-mesh is 0.78 eV. The valence top has most weight on Se p, and the conduction bottom on Se p. No bands along a path were calculated for this cell of 64 atoms.

S35, an ordered state of polymorph S14, has 64 atoms in the cell that was calculated.
Relaxed:
P1; a 12.124, b 12.235, c 15.346, α 89.6, β 89.7, γ 61.5
Li 0.190 0.011 0.325
Li 0.802 0.166 0.305
Li 0.407 0.249 0.425
Li 0.008 0.070 0.475
La 0.314 0.366 0.661
La 0.961 0.812 0.419
La 0.315 0.360 0.184
La 0.643 0.683 0.170
Y 0.642 0.693 0.673
Y 0.653 0.659 0.426
Y 0.309 0.357 0.922
Y 0.636 0.692 0.919
Ge 0.998 0.532 0.547
Ge 0.001 0.521 0.303
Ge 0.476 0.000 0.547
Ge 0.482 0.998 0.297
Ge 0.519 0.481 0.798
Ge 0.530 0.470 0.550
Ge 0.999 0.527 0.047
Ge 0.998 0.528 0.799
Ge 0.471 0.004 0.046
Ge 0.472 0.005 0.795
Ge 0.529 0.471 0.299
Ge 0.522 0.478 0.044
Se 0.611 0.975 0.168
Se 0.993 0.405 0.429
Se 0.401 0.609 0.922
Se 0.396 0.595 0.671
Se 0.022 0.394 0.176
Se 0.608 0.998 0.421
Se 0.812 0.711 0.304
Se 0.807 0.720 0.545
Se 0.151 0.591 0.544
Se 0.171 0.560 0.802
Se 0.550 0.274 0.298
Se 0.544 0.278 0.547
Se 0.723 0.465 0.296
Se 0.720 0.474 0.559
Se 0.454 0.821 0.544
Se 0.440 0.831 0.793
Se 0.288 0.173 0.302
Se 0.286 0.179 0.543
Se 0.611 0.975 0.672
Se 0.028 0.390 0.924
Se 0.424 0.602 0.423
Se 0.404 0.594 0.174
Se 0.026 0.396 0.671
Se 0.609 0.972 0.921
Se 0.812 0.716 0.796
Se 0.815 0.715 0.040
Se 0.174 0.557 0.046
Se 0.160 0.574 0.306
Se 0.519 0.292 0.802
Se 0.519 0.290 0.044
Se 0.707 0.490 0.796
Se 0.713 0.477 0.039
Se 0.434 0.833 0.043
Se 0.448 0.826 0.306
Se 0.284 0.190 0.798
Se 0.284 0.189 0.048
Cl 0.985 0.169 0.343
Cl 0.157 0.874 0.424
Cl 0.862 0.016 0.524
Cl 0.880 0.959 0.274
Li has 3 to 5 Se/Cl at 2.28–2.87 Å; La has 7 or 8 Se/Cl at 2.72–3.55 Å; Y has 7 or 8 Se at 2.85–3.46 Å; Ge has 4 Se at 2.27–2.49 Å.
By those neighbours, the Li polyhedra share corners and edges with one another and form chains; the La polyhedra share corners with one another and form chains; the Y polyhedra share faces with one another and form isolated groups; the Ge polyhedra share corners with one another and form chains. All the bonds between cations and anions together form a three-dimensional network.
Volume 31.26 Å³/atom. Energy +3.0 meV/atom above DFT's lowest, where the learned potential had +3.3 above its own lowest of these.
On the final k-mesh, 2×2×2, the largest force is 0.047 eV/Å.
The gap is 0.76 eV, and the smallest direct one 0.77 eV.
The valence top lies at k = (0.000, 0.500, 0.000) in the calculated cell's axes, and is 91% Se p. Its inverse masses along x, y and z are 0.19, 0.07 and 2.91 per electron mass.
The conduction bottom lies at k = (0.000, 0.000, 0.000) in the calculated cell's axes, and is 39% Se p, 30% Ge s, 12% Se s, 9% Ge p and 4% Se d. Its inverse masses along x, y and z are 1.72, 2.87 and 7.39 per electron mass.
The relaxation and the bands in r²SCAN+rVV10 took 13789 s on 60 CPU cores (AMD EPYC).
In our DFT code, on that code's own k-mesh, r²SCAN without rVV10 gives a gap of 0.79 eV and the hybrid with 17.7% exact exchange 1.75 eV. That share is 1/ε∞, with ε∞ = 5.64 from r²SCAN's linear response for F1-1, since this one's own ε∞ wasn't calculated. Adding the shift gives 1.71 eV.

S38, an ordered state, has 64 atoms in the cell that was calculated.
Relaxed:
P1; a 12.128, b 12.130, c 15.416, α 89.9, β 89.6, γ 61.3
Li 0.081 0.972 0.007
Li 0.802 0.128 0.071
Li 0.367 0.294 0.419
Li 0.027 0.071 0.189
La 0.671 0.655 0.406
La 0.971 0.793 0.145
La 0.327 0.349 0.168
La 0.331 0.342 0.900
Y 0.333 0.340 0.641
Y 0.664 0.676 0.656
Y 0.638 0.680 0.152
Y 0.647 0.685 0.901
Ge 0.017 0.514 0.526
Ge 0.004 0.523 0.280
Ge 0.475 0.991 0.284
Ge 0.476 0.992 0.027
Ge 0.532 0.463 0.776
Ge 0.543 0.453 0.532
Ge 0.006 0.502 0.027
Ge 0.010 0.512 0.775
Ge 0.481 0.989 0.775
Ge 0.483 0.985 0.531
Ge 0.541 0.454 0.282
Ge 0.534 0.464 0.028
Se 0.609 0.966 0.151
Se 0.975 0.413 0.401
Se 0.402 0.575 0.904
Se 0.403 0.576 0.652
Se 0.038 0.378 0.160
Se 0.619 0.956 0.403
Se 0.816 0.714 0.265
Se 0.835 0.708 0.537
Se 0.204 0.517 0.506
Se 0.184 0.543 0.766
Se 0.537 0.268 0.291
Se 0.550 0.261 0.529
Se 0.731 0.456 0.262
Se 0.733 0.456 0.545
Se 0.449 0.812 0.280
Se 0.462 0.805 0.536
Se 0.288 0.178 0.032
Se 0.287 0.174 0.288
Se 0.622 0.959 0.654
Se 0.037 0.373 0.901
Se 0.439 0.590 0.406
Se 0.413 0.577 0.155
Se 0.036 0.378 0.651
Se 0.612 0.966 0.903
Se 0.826 0.705 0.785
Se 0.819 0.697 0.030
Se 0.166 0.559 0.027
Se 0.156 0.585 0.275
Se 0.543 0.267 0.772
Se 0.551 0.265 0.032
Se 0.717 0.477 0.783
Se 0.716 0.481 0.023
Se 0.453 0.812 0.777
Se 0.445 0.817 0.025
Se 0.297 0.169 0.529
Se 0.293 0.176 0.771
Cl 0.969 0.172 0.057
Cl 0.160 0.863 0.139
Cl 0.857 0.033 0.218
Cl 0.911 0.932 0.990
Li has 3 to 5 Se/Cl at 2.27–2.92 Å; La has 7 to 9 Se/Cl at 2.78–3.44 Å; Y has 7 or 8 Se at 2.85–3.41 Å (uncounted ones from 3.49); Ge has 4 Se at 2.28–2.53 Å.
By those neighbours, the Li polyhedra share edges with one another and form isolated groups; the La polyhedra share corners, edges and faces with one another and form isolated groups; the Y polyhedra share faces with one another and form isolated groups; the Ge polyhedra share corners with one another and form chains. All the bonds between cations and anions together form a three-dimensional network.
Volume 31.08 Å³/atom. Energy +3.0 meV/atom above DFT's lowest, where the learned potential had +3.3 above its own lowest of these.
On the final k-mesh, 2×2×2, the largest force is 0.043 eV/Å.
The gap is 0.65 eV, and the smallest direct one 0.67 eV.
The valence top lies at k = (0.000, 0.500, 0.000) in the calculated cell's axes, and is 92% Se p. Its inverse masses along x, y and z are 0.36, 0.10 and 1.87 per electron mass.
The conduction bottom lies at k = (0.000, 0.000, 0.000) in the calculated cell's axes, and is 42% Se p, 29% Ge s, 11% Se s, 9% Ge p and 4% Se d. Its inverse masses along x, y and z are 1.58, 3.03 and 7.00 per electron mass.
The relaxation and the bands in r²SCAN+rVV10 took 7854 s on 60 CPU cores (AMD EPYC).
In our DFT code, on that code's own k-mesh, r²SCAN without rVV10 gives a gap of 0.69 eV and the hybrid with 17.7% exact exchange 1.62 eV. That share is 1/ε∞, with ε∞ = 5.64 from r²SCAN's linear response for F1-1, since this one's own ε∞ wasn't calculated. Adding the shift gives 1.59 eV.

S49, an ordered state of polymorph S38, has 64 atoms in the cell that was calculated.
Relaxed:
P1; a 12.123, b 12.127, c 15.418, α 89.8, β 89.5, γ 61.3
Li 0.082 0.978 0.060
Li 0.800 0.133 0.123
Li 0.370 0.296 0.474
Li 0.025 0.077 0.242
La 0.337 0.341 0.700
La 0.673 0.660 0.462
La 0.972 0.798 0.198
La 0.327 0.355 0.223
Y 0.637 0.686 0.207
Y 0.331 0.352 0.958
Y 0.647 0.692 0.957
Y 0.666 0.681 0.712
Ge 0.004 0.529 0.335
Ge 0.007 0.505 0.083
Ge 0.480 0.989 0.585
Ge 0.475 0.995 0.339
Ge 0.532 0.469 0.835
Ge 0.547 0.455 0.588
Ge 0.010 0.517 0.834
Ge 0.018 0.522 0.581
Ge 0.478 0.000 0.082
Ge 0.481 0.995 0.834
Ge 0.542 0.459 0.338
Ge 0.532 0.472 0.084
Se 0.618 0.962 0.459
Se 0.039 0.383 0.216
Se 0.398 0.583 0.961
Se 0.406 0.577 0.709
Se 0.035 0.377 0.957
Se 0.616 0.973 0.709
Se 0.821 0.701 0.086
Se 0.816 0.720 0.320
Se 0.202 0.527 0.558
Se 0.185 0.548 0.835
Se 0.538 0.273 0.346
Se 0.564 0.260 0.583
Se 0.715 0.488 0.079
Se 0.731 0.461 0.318
Se 0.464 0.806 0.592
Se 0.454 0.818 0.832
Se 0.287 0.179 0.341
Se 0.292 0.169 0.581
Se 0.618 0.966 0.958
Se 0.037 0.386 0.707
Se 0.441 0.593 0.463
Se 0.413 0.584 0.212
Se 0.976 0.420 0.457
Se 0.609 0.971 0.207
Se 0.835 0.716 0.593
Se 0.826 0.711 0.840
Se 0.170 0.558 0.081
Se 0.156 0.593 0.328
Se 0.544 0.273 0.841
Se 0.544 0.275 0.085
Se 0.736 0.461 0.602
Se 0.717 0.483 0.839
Se 0.444 0.826 0.081
Se 0.450 0.817 0.336
Se 0.294 0.182 0.842
Se 0.292 0.189 0.083
Cl 0.968 0.178 0.110
Cl 0.160 0.869 0.193
Cl 0.855 0.038 0.271
Cl 0.913 0.936 0.043
Li has 3 to 5 Se/Cl at 2.27–2.94 Å; La has 7 to 9 Se/Cl at 2.78–3.41 Å; Y has 7 or 8 Se at 2.84–3.46 Å (uncounted ones from 3.48); Ge has 4 Se at 2.28–2.53 Å.
By those neighbours, the Li polyhedra share edges with one another and form isolated groups; the La polyhedra share corners and edges with one another and form isolated groups; the Y polyhedra share faces with one another and form isolated groups; the Ge polyhedra share corners with one another and form chains. All the bonds between cations and anions together form a three-dimensional network.
Volume 31.05 Å³/atom. Energy +3.7 meV/atom above DFT's lowest, where the learned potential had +3.8 above its own lowest of these.
On the final k-mesh, 2×2×2, the largest force is 0.044 eV/Å.
The gap is 0.67 eV, and the smallest direct one 0.68 eV.
The valence top lies at k = (0.000, 0.500, 0.000) in the calculated cell's axes, and is 92% Se p. Its inverse masses along x, y and z are 0.17, 0.05 and 2.17 per electron mass.
The conduction bottom lies at k = (0.000, 0.000, 0.000) in the calculated cell's axes, and is 42% Se p, 29% Ge s, 11% Se s, 9% Ge p and 4% Se d. Its inverse masses along x, y and z are 1.55, 2.95 and 6.87 per electron mass.
The relaxation and the bands in r²SCAN+rVV10 took 9841 s on 60 CPU cores (Intel(R) Xeon(R) Processor).
In our DFT code, on that code's own k-mesh, r²SCAN without rVV10 gives a gap of 0.70 eV and the hybrid with 17.7% exact exchange 1.63 eV. That share is 1/ε∞, with ε∞ = 5.64 from r²SCAN's linear response for F1-1, since this one's own ε∞ wasn't calculated. Adding the shift gives 1.60 eV.

S556, an ordered state, has 16 atoms in the cell that was calculated.
Relaxed:
P1; a 7.030, b 7.270, c 9.093, α 97.7, β 104.0, γ 104.9
Li 0.042 0.389 0.893
La 0.178 0.321 0.430
Y 0.888 0.719 0.666
Ge 0.885 0.732 0.144
Ge 0.430 0.774 0.244
Ge 0.534 0.068 0.665
Se 0.485 0.750 0.507
Se 0.622 0.297 0.514
Se 0.724 0.978 0.196
Se 0.212 0.075 0.694
Se 0.312 0.444 0.143
Se 0.746 0.534 0.898
Se 0.208 0.968 0.171
Se 0.821 0.046 0.846
Se 0.888 0.560 0.344
Cl 0.193 0.561 0.727
Li has 4 Se/Cl at 2.36–2.57 Å; La has 8 Se/Cl at 2.98–3.48 Å; Y has 7 Se/Cl at 2.67–3.08 Å; Ge has 4 Se at 2.30–2.45 Å.
By those neighbours, no two Li share an anion; no two La share an anion; no two Y share an anion; the Ge polyhedra share corners with one another and form chains. All the bonds between cations and anions together form a three-dimensional network.
Volume 26.64 Å³/atom. Energy +8.8 meV/atom above DFT's lowest, where the learned potential had +13.8 above its own lowest of these.
On the final k-mesh, 4×4×3, the largest force is 0.007 eV/Å.
The gap is 1.17 eV, and the smallest direct one 1.25 eV.
The valence top lies at Γ, and is 88% Se p. Its inverse masses along x, y and z are 1.28, 0.74 and 0.98 per electron mass.
The conduction bottom lies at X, and is 40% Se p, 28% Ge s, 8% Se s, 7% La d and 5% Y d. Its inverse masses along x, y and z are 2.93, 0.59 and 0.88 per electron mass.
The relaxation and the bands in r²SCAN+rVV10 took 1646 s on 16 CPU cores (AMD EPYC).
In our DFT code, on that code's own k-mesh, r²SCAN without rVV10 gives a gap of 1.23 eV and the hybrid with 17.7% exact exchange 2.14 eV. That share is 1/ε∞, with ε∞ = 5.64 from r²SCAN's linear response for F1-1, since this one's own ε∞ wasn't calculated. Adding the shift gives 2.08 eV.

S648, an ordered state, has 48 atoms in the cell that was calculated.
Relaxed:
P1; a 11.614, b 12.269, c 12.606, α 119.1, β 107.9, γ 90.0
Li 0.724 0.010 0.168
Li 0.016 0.070 0.041
Li 0.350 0.055 0.037
La 0.063 0.338 0.667
La 0.612 0.668 0.320
La 0.949 0.666 0.320
Y 0.283 0.675 0.328
Y 0.396 0.342 0.660
Y 0.724 0.342 0.660
Ge 0.005 0.455 0.994
Ge 0.163 0.990 0.461
Ge 0.849 0.523 0.528
Ge 0.339 0.456 0.994
Ge 0.494 0.990 0.463
Ge 0.184 0.522 0.526
Ge 0.671 0.456 0.993
Ge 0.828 0.991 0.464
Ge 0.515 0.521 0.526
Se 0.080 0.455 0.186
Se 0.099 0.810 0.255
Se 0.191 0.714 0.534
Se 0.911 0.549 0.733
Se 0.928 0.264 0.801
Se 0.817 0.175 0.454
Se 0.168 0.573 0.983
Se 0.365 0.965 0.575
Se 0.978 0.389 0.412
Se 0.393 0.457 0.187
Se 0.419 0.812 0.256
Se 0.512 0.714 0.534
Se 0.258 0.550 0.733
Se 0.287 0.264 0.802
Se 0.167 0.175 0.454
Se 0.509 0.586 0.004
Se 0.698 0.966 0.575
Se 0.312 0.383 0.413
Se 0.733 0.443 0.178
Se 0.760 0.818 0.254
Se 0.854 0.717 0.539
Se 0.584 0.545 0.731
Se 0.605 0.269 0.793
Se 0.493 0.178 0.459
Se 0.842 0.585 0.004
Se 0.035 0.977 0.580
Se 0.644 0.388 0.411
Cl 0.165 0.099 0.977
Cl 0.521 0.999 0.110
Cl 0.892 0.030 0.124
Li has 2 Cl at 2.19–2.23 Å; La has 8 Se at 3.02–3.49 Å; Y has 7 Se at 2.89–3.30 Å; Ge has 4 Se at 2.31–2.47 Å.
By those neighbours, the Li polyhedra share corners with one another and form chains; the La polyhedra share faces with one another and form isolated groups; the Y polyhedra share faces with one another and form isolated groups; the Ge polyhedra share corners with one another and form chains. All the bonds between cations and anions together form chains and a three-dimensional network.
Volume 30.62 Å³/atom. Energy +17.6 meV/atom above DFT's lowest, where the learned potential had +14.1 above its own lowest of these.
On the final k-mesh, 2×2×3, the largest force is 0.023 eV/Å.
The gap is 0.61 eV, and direct.
The valence top lies at k = (0.000, 0.000, 0.000) in the calculated cell's axes, and is 92% Se p. Its inverse masses along x, y and z are 5.13, 0.08 and 0.24 per electron mass.
The conduction bottom lies at k = (0.000, 0.000, 0.000) in the calculated cell's axes, and is 40% Se p, 31% Ge s, 12% Se s, 10% Ge p and 4% Se d. Its inverse masses along x, y and z are 8.22, 4.14 and 1.38 per electron mass.
The relaxation and the bands in r²SCAN+rVV10 took 20599 s on 16 CPU cores (AMD EPYC).
In our DFT code, on that code's own k-mesh, r²SCAN without rVV10 gives a gap of 0.64 eV and the hybrid with 17.7% exact exchange 1.55 eV. That share is 1/ε∞, with ε∞ = 5.64 from r²SCAN's linear response for F1-1, since this one's own ε∞ wasn't calculated. Adding the shift gives 1.52 eV.

S779, an ordered state, has 48 atoms in the cell that was calculated.
The relaxation didn't finish. Its last structure:
P1; a 11.835, b 11.897, c 11.949, α 119.6, β 90.0, γ 90.0
Li 0.156 0.853 0.957
Li 0.482 0.850 0.956
Li 0.819 0.873 0.031
La 0.313 0.354 0.668
La 0.643 0.684 0.334
La 0.975 0.359 0.671
Y 0.307 0.697 0.351
Y 0.645 0.357 0.660
Y 0.981 0.702 0.352
Ge 0.144 0.478 0.464
Ge 0.144 0.015 0.541
Ge 0.144 0.547 0.004
Ge 0.474 0.476 0.461
Ge 0.480 0.016 0.537
Ge 0.476 0.548 0.003
Ge 0.813 0.477 0.462
Ge 0.808 0.016 0.537
Ge 0.811 0.547 0.002
Se 0.310 0.013 0.415
Se 0.311 0.596 0.595
Se 0.312 0.410 0.974
Se 0.145 0.829 0.556
Se 0.146 0.577 0.826
Se 0.142 0.203 0.736
Se 0.143 0.491 0.276
Se 0.145 0.744 0.195
Se 0.143 0.277 0.447
Se 0.644 0.991 0.398
Se 0.643 0.602 0.580
Se 0.644 0.440 0.030
Se 0.471 0.831 0.555
Se 0.489 0.566 0.818
Se 0.491 0.208 0.731
Se 0.460 0.476 0.268
Se 0.460 0.748 0.188
Se 0.485 0.277 0.450
Se 0.978 0.003 0.409
Se 0.977 0.596 0.597
Se 0.976 0.412 0.976
Se 0.816 0.831 0.555
Se 0.799 0.569 0.819
Se 0.799 0.209 0.730
Se 0.828 0.479 0.270
Se 0.825 0.747 0.187
Se 0.804 0.278 0.451
Cl 0.320 0.892 0.893
Cl 0.641 0.934 0.060
Cl 0.995 0.941 0.052
Li has 2 Cl at 2.20–2.21 Å; La has 8 or 9 Se at 3.04–3.52 Å; Y has 6 or 7 Se at 2.89–3.45 Å (uncounted ones from 3.49); Ge has 4 Se at 2.30–2.49 Å.
By those neighbours, the Li polyhedra share corners with one another and form chains; the La polyhedra share faces with one another and form isolated groups; the Y polyhedra share faces with one another and form isolated groups; the Ge polyhedra share corners with one another and form chains. All the bonds between cations and anions together form chains and a three-dimensional network.
Volume 30.49 Å³/atom. Energy +17.6 meV/atom above DFT's lowest, where the learned potential had +14.8 above its own lowest of these.
On the final k-mesh, 2×3×3, the largest force is 0.097 eV/Å.
The gap is 0.53 eV, and direct.
The valence top lies at k = (0.000, 0.000, 0.000) in the calculated cell's axes, and is 92% Se p. Its inverse masses along x, y and z are 5.45, 0.36 and 0.29 per electron mass.
The conduction bottom lies at k = (0.000, 0.000, 0.000) in the calculated cell's axes, and is 45% Se p, 28% Ge s, 10% Se s, 10% Ge p and 4% Se d. Its inverse masses along x, y and z are 8.12, 1.82 and 2.86 per electron mass.
The relaxation and the bands in r²SCAN+rVV10 took 14583 s on 16 CPU cores (AMD EPYC), not counting earlier runs of it.
In our DFT code, on that code's own k-mesh, r²SCAN without rVV10 gives a gap of 0.56 eV and the hybrid with 17.7% exact exchange 1.43 eV. That share is 1/ε∞, with ε∞ = 5.64 from r²SCAN's linear response for F1-1, since this one's own ε∞ wasn't calculated. Adding the shift gives 1.40 eV.

S790, an ordered state, has 48 atoms in the cell that was calculated.
Relaxed:
P1; a 11.627, b 12.622, c 12.628, α 110.0, β 107.9, γ 107.8
Li 0.268 0.956 0.912
Li 0.542 0.827 0.862
Li 0.905 0.908 0.841
La 0.846 0.673 0.348
La 0.509 0.341 0.678
La 0.506 0.670 0.344
Y 0.167 0.330 0.672
Y 0.171 0.663 0.340
Y 0.838 0.328 0.671
Ge 0.502 0.482 0.020
Ge 0.709 0.551 0.558
Ge 0.171 0.016 0.486
Ge 0.839 0.484 0.019
Ge 0.038 0.547 0.553
Ge 0.503 0.016 0.488
Ge 0.171 0.485 0.019
Ge 0.365 0.548 0.551
Ge 0.837 0.015 0.483
Se 0.556 0.455 0.198
Se 0.044 0.290 0.833
Se 0.710 0.833 0.288
Se 0.892 0.201 0.467
Se 0.094 0.536 0.740
Se 0.775 0.750 0.571
Se 0.390 0.619 0.040
Se 0.789 0.434 0.423
Se 0.050 0.028 0.616
Se 0.894 0.460 0.200
Se 0.368 0.288 0.835
Se 0.054 0.829 0.295
Se 0.216 0.197 0.464
Se 0.420 0.549 0.745
Se 0.114 0.744 0.562
Se 0.714 0.609 0.025
Se 0.119 0.428 0.420
Se 0.391 0.041 0.625
Se 0.217 0.458 0.198
Se 0.720 0.288 0.836
Se 0.369 0.830 0.296
Se 0.563 0.196 0.464
Se 0.782 0.548 0.748
Se 0.430 0.744 0.560
Se 0.058 0.620 0.042
Se 0.458 0.429 0.434
Se 0.722 0.031 0.618
Cl 0.406 0.873 0.940
Cl 0.749 0.855 0.902
Cl 0.123 0.033 0.911
Li has 2 Cl at 2.18–2.22 Å; La has 8 Se at 3.03–3.58 Å; Y has 7 or 8 Se at 2.89–3.39 Å; Ge has 4 Se at 2.31–2.47 Å.
By those neighbours, the Li polyhedra share corners with one another and form chains; the La polyhedra share corners and faces with one another and form isolated groups; the Y polyhedra share faces with one another and form isolated groups; the Ge polyhedra share corners with one another and form chains. All the bonds between cations and anions together form chains and a three-dimensional network.
Volume 30.65 Å³/atom. Energy +17.4 meV/atom above DFT's lowest, where the learned potential had +14.9 above its own lowest of these.
On the final k-mesh, 3×2×2, the largest force is 0.019 eV/Å.
The gap is 0.62 eV, and direct.
The valence top lies at k = (0.000, 0.000, 0.000) in the calculated cell's axes, and is 92% Se p. Its inverse masses along x, y and z are 5.02, 0.24 and 0.17 per electron mass.
The conduction bottom lies at k = (0.000, 0.000, 0.000) in the calculated cell's axes, and is 40% Se p, 30% Ge s, 12% Se s, 10% Ge p and 4% Se d. Its inverse masses along x, y and z are 8.20, 1.94 and 3.34 per electron mass.
The relaxation and the bands in r²SCAN+rVV10 took 9697 s on 16 CPU cores (AMD EPYC), not counting earlier runs of it.
In our DFT code, on that code's own k-mesh, r²SCAN without rVV10 gives a gap of 0.65 eV and the hybrid with 17.7% exact exchange 1.56 eV. That share is 1/ε∞, with ε∞ = 5.64 from r²SCAN's linear response for F1-1, since this one's own ε∞ wasn't calculated. Adding the shift gives 1.53 eV.

S800, an ordered state, has 48 atoms in the cell that was calculated.
Relaxed:
P1; a 11.818, b 11.861, c 11.878, α 118.7, β 90.1, γ 90.0
Li 0.144 0.011 0.949
Li 0.476 0.105 0.952
Li 0.811 0.931 0.869
La 0.313 0.655 0.338
La 0.311 0.324 0.665
La 0.649 0.323 0.662
Y 0.649 0.649 0.328
Y 0.977 0.645 0.328
Y 0.980 0.316 0.656
Ge 0.144 0.999 0.472
Ge 0.144 0.460 0.011
Ge 0.142 0.540 0.552
Ge 0.482 0.999 0.470
Ge 0.480 0.461 0.014
Ge 0.482 0.541 0.552
Ge 0.813 0.998 0.473
Ge 0.814 0.462 0.010
Ge 0.815 0.537 0.549
Se 0.313 0.591 0.027
Se 0.313 0.008 0.599
Se 0.312 0.421 0.429
Se 0.137 0.267 0.821
Se 0.134 0.733 0.548
Se 0.141 0.440 0.196
Se 0.142 0.183 0.450
Se 0.136 0.536 0.744
Se 0.137 0.809 0.279
Se 0.646 0.593 0.027
Se 0.646 0.021 0.607
Se 0.648 0.410 0.431
Se 0.481 0.264 0.827
Se 0.494 0.733 0.548
Se 0.487 0.440 0.198
Se 0.477 0.181 0.446
Se 0.480 0.547 0.749
Se 0.489 0.809 0.277
Se 0.979 0.600 0.038
Se 0.980 0.025 0.610
Se 0.979 0.412 0.422
Se 0.822 0.268 0.821
Se 0.813 0.728 0.539
Se 0.811 0.442 0.196
Se 0.820 0.180 0.448
Se 0.824 0.538 0.743
Se 0.814 0.806 0.281
Cl 0.300 0.122 0.022
Cl 0.632 0.986 0.898
Cl 0.991 0.891 0.887
Li has 2 Cl at 2.19–2.22 Å; La has 8 Se at 3.03–3.51 Å; Y has 7 or 8 Se at 2.90–3.48 Å; Ge has 4 Se at 2.30–2.49 Å.
By those neighbours, the Li polyhedra share corners with one another and form chains; the La polyhedra share corners and faces with one another and form isolated groups; the Y polyhedra share corners and faces with one another and form isolated groups; the Ge polyhedra share corners with one another and form chains. All the bonds between cations and anions together form chains and a three-dimensional network.
Volume 30.42 Å³/atom. Energy +20.5 meV/atom above DFT's lowest, where the learned potential had +15.0 above its own lowest of these.
On the final k-mesh, 2×3×3, the largest force is 0.076 eV/Å.
The gap is 0.45 eV, and direct.
The valence top lies at k = (0.000, 0.000, 0.000) in the calculated cell's axes, and is 92% Se p. Its inverse masses along x, y and z are 5.52, 0.33 and 0.26 per electron mass.
The conduction bottom lies at k = (0.000, 0.000, 0.000) in the calculated cell's axes, and is 42% Se p, 29% Ge s, 11% Se s, 10% Ge p and 4% Se d. Its inverse masses along x, y and z are 8.73, 2.67 and 3.99 per electron mass.
The relaxation and the bands in r²SCAN+rVV10 took 30762 s on 16 CPU cores (Intel(R) Xeon(R) Processor).
In our DFT code, on that code's own k-mesh, r²SCAN without rVV10 gives a gap of 0.48 eV and the hybrid with 17.7% exact exchange 1.35 eV. That share is 1/ε∞, with ε∞ = 5.64 from r²SCAN's linear response for F1-1, since this one's own ε∞ wasn't calculated. Adding the shift gives 1.33 eV.

S898, an ordered state, has 48 atoms in the cell that was calculated.
Relaxed:
P1; a 11.602, b 12.635, c 12.694, α 109.8, β 107.7, γ 107.9
Li 0.698 0.058 0.080
Li 0.366 0.136 0.000
Li 0.029 0.052 0.074
La 0.667 0.335 0.669
La 0.670 0.665 0.340
La 0.005 0.338 0.670
Y 0.337 0.341 0.669
Y 0.336 0.674 0.339
Y 0.009 0.676 0.342
Ge 0.469 0.456 0.461
Ge 0.335 0.516 0.993
Ge 0.670 0.985 0.523
Ge 0.144 0.460 0.465
Ge 0.002 0.515 0.991
Ge 0.335 0.987 0.520
Ge 0.809 0.455 0.460
Ge 0.672 0.513 0.993
Ge 0.006 0.988 0.520
Se 0.400 0.261 0.456
Se 0.456 0.710 0.174
Se 0.451 0.171 0.711
Se 0.609 0.805 0.546
Se 0.398 0.457 0.271
Se 0.614 0.543 0.816
Se 0.785 0.378 0.970
Se 0.786 0.968 0.390
Se 0.720 0.576 0.580
Se 0.082 0.264 0.457
Se 0.129 0.708 0.177
Se 0.138 0.173 0.711
Se 0.284 0.805 0.542
Se 0.083 0.469 0.277
Se 0.296 0.545 0.817
Se 0.455 0.385 0.980
Se 0.454 0.969 0.389
Se 0.392 0.576 0.595
Se 0.736 0.257 0.448
Se 0.802 0.707 0.173
Se 0.796 0.166 0.716
Se 0.961 0.810 0.549
Se 0.757 0.459 0.271
Se 0.956 0.552 0.819
Se 0.117 0.381 0.971
Se 0.115 0.961 0.381
Se 0.057 0.574 0.593
Cl 0.167 0.107 0.995
Cl 0.859 0.999 0.121
Cl 0.546 0.113 0.998
Li has 2 Cl at 2.19–2.20 Å; La has 8 Se at 3.02–3.54 Å; Y has 7 Se at 2.89–3.35 Å; Ge has 4 Se at 2.31–2.47 Å.
By those neighbours, the Li polyhedra share corners with one another and form chains; the La polyhedra share corners and faces with one another and form isolated groups; the Y polyhedra share faces with one another and form isolated groups; the Ge polyhedra share corners with one another and form chains. All the bonds between cations and anions together form chains and a three-dimensional network.
Volume 30.92 Å³/atom. Energy +19.9 meV/atom above DFT's lowest, where the learned potential had +16.7 above its own lowest of these.
On the final k-mesh, 3×2×2, the largest force is 0.033 eV/Å.
The gap is 0.68 eV, and direct.
The valence top lies at k = (0.000, 0.000, 0.000) in the calculated cell's axes, and is 92% Se p. Its inverse masses along x, y and z are 4.81, 0.18 and 0.06 per electron mass.
The conduction bottom lies at k = (0.000, 0.000, 0.000) in the calculated cell's axes, and is 39% Se p, 30% Ge s, 12% Se s, 10% Ge p and 4% Se d. Its inverse masses along x, y and z are 7.92, 1.75 and 3.20 per electron mass.
The relaxation and the bands in r²SCAN+rVV10 took 21119 s on 16 CPU cores (AMD EPYC).
In our DFT code, on that code's own k-mesh, r²SCAN without rVV10 gives a gap of 0.71 eV and the hybrid with 17.7% exact exchange 1.62 eV. That share is 1/ε∞, with ε∞ = 5.64 from r²SCAN's linear response for F1-1, since this one's own ε∞ wasn't calculated. Adding the shift gives 1.59 eV.

S925, an ordered state of polymorph S915, has 32 atoms in the cell that was calculated.
Relaxed:
P1; a 7.787, b 11.960, c 12.103, α 119.5, β 90.0, γ 90.0
Li 0.000 0.075 0.061
Li 0.501 0.061 0.051
La 0.999 0.330 0.663
La 0.500 0.661 0.324
Y 0.499 0.332 0.653
Y 0.000 0.674 0.334
Ge 0.750 0.520 0.993
Ge 0.250 0.519 0.993
Ge 0.747 0.990 0.524
Ge 0.253 0.991 0.525
Ge 0.752 0.459 0.462
Ge 0.246 0.460 0.461
Se 0.000 0.987 0.399
Se 0.500 0.970 0.388
Se 0.500 0.581 0.585
Se 0.000 0.574 0.597
Se 0.999 0.384 0.970
Se 0.500 0.406 0.015
Se 0.741 0.258 0.447
Se 0.257 0.259 0.444
Se 0.768 0.453 0.268
Se 0.231 0.456 0.269
Se 0.758 0.806 0.541
Se 0.243 0.806 0.541
Se 0.765 0.721 0.175
Se 0.236 0.720 0.174
Se 0.732 0.178 0.717
Se 0.268 0.179 0.717
Se 0.735 0.539 0.812
Se 0.264 0.539 0.812
Cl 0.752 0.007 0.093
Cl 0.251 0.104 0.996
Li has 2 Cl at 2.19–2.20 Å; La has 8 Se at 3.04–3.47 Å; Y has 7 Se at 2.89–3.45 Å; Ge has 4 Se at 2.31–2.47 Å.
By those neighbours, the Li polyhedra share corners with one another and form chains; no two La share an anion; no two Y share an anion; the Ge polyhedra share corners with one another and form chains. All the bonds between cations and anions together form chains and a three-dimensional network.
Volume 30.66 Å³/atom. Energy +21.2 meV/atom above DFT's lowest, where the learned potential had +17.8 above its own lowest of these.
On the final k-mesh, 3×3×2, the largest force is 0.023 eV/Å.
The gap is 0.61 eV, and direct.
The valence top lies at Γ, and is 92% Se p. Its inverse masses along x, y and z are 5.43, 0.26 and 0.21 per electron mass.
The conduction bottom lies at Γ, and is 43% Se p, 29% Ge s, 11% Se s, 10% Ge p and 4% Se d. Its inverse masses along x, y and z are 7.67, 1.63 and 2.61 per electron mass.
The relaxation and the bands in r²SCAN+rVV10 took 8195 s on 16 CPU cores (Intel(R) Xeon(R) Processor).
In our DFT code, on that code's own k-mesh, r²SCAN without rVV10 gives a gap of 0.64 eV and the hybrid with 17.7% exact exchange 1.56 eV. That share is 1/ε∞, with ε∞ = 5.64 from r²SCAN's linear response for F1-1, since this one's own ε∞ wasn't calculated. Adding the shift gives 1.52 eV.

S93, an ordered state of polymorph S38, has 64 atoms in the cell that was calculated.
Relaxed:
P1; a 12.087, b 12.146, c 15.439, α 89.8, β 89.6, γ 61.2
Li 0.076 0.983 0.066
Li 0.794 0.130 0.134
Li 0.366 0.301 0.469
Li 0.022 0.077 0.249
La 0.342 0.336 0.695
La 0.674 0.659 0.461
La 0.975 0.795 0.201
La 0.336 0.345 0.957
Y 0.638 0.684 0.206
Y 0.321 0.355 0.221
Y 0.649 0.690 0.955
Y 0.669 0.679 0.711
Ge 0.009 0.523 0.335
Ge 0.009 0.505 0.083
Ge 0.482 0.989 0.583
Ge 0.480 0.996 0.337
Ge 0.538 0.465 0.831
Ge 0.549 0.455 0.584
Ge 0.012 0.518 0.831
Ge 0.019 0.521 0.581
Ge 0.479 0.998 0.082
Ge 0.480 0.992 0.830
Ge 0.540 0.462 0.334
Ge 0.535 0.471 0.084
Se 0.622 0.960 0.458
Se 0.045 0.379 0.215
Se 0.405 0.580 0.959
Se 0.409 0.574 0.707
Se 0.039 0.378 0.957
Se 0.616 0.974 0.708
Se 0.823 0.700 0.086
Se 0.820 0.715 0.320
Se 0.204 0.527 0.556
Se 0.185 0.551 0.827
Se 0.523 0.282 0.338
Se 0.565 0.260 0.575
Se 0.719 0.486 0.077
Se 0.733 0.459 0.317
Se 0.465 0.806 0.591
Se 0.456 0.813 0.830
Se 0.293 0.183 0.337
Se 0.293 0.169 0.576
Se 0.614 0.971 0.956
Se 0.037 0.386 0.706
Se 0.441 0.595 0.460
Se 0.417 0.592 0.209
Se 0.979 0.417 0.457
Se 0.616 0.964 0.204
Se 0.836 0.715 0.592
Se 0.827 0.711 0.839
Se 0.174 0.557 0.087
Se 0.166 0.580 0.326
Se 0.557 0.266 0.834
Se 0.543 0.276 0.096
Se 0.738 0.460 0.600
Se 0.722 0.481 0.838
Se 0.445 0.824 0.079
Se 0.451 0.820 0.335
Se 0.290 0.176 0.833
Se 0.292 0.186 0.093
Cl 0.959 0.180 0.119
Cl 0.159 0.872 0.196
Cl 0.856 0.031 0.280
Cl 0.909 0.938 0.049
Li has 3 to 5 Se/Cl at 2.26–2.87 Å; La has 7 to 9 Se/Cl at 2.79–3.44 Å; Y has 7 or 8 Se at 2.82–3.35 Å; Ge has 4 Se at 2.28–2.52 Å.
By those neighbours, the Li polyhedra share edges with one another and form isolated groups; the La polyhedra share corners and faces with one another and form isolated groups; the Y polyhedra share faces with one another and form isolated groups; the Ge polyhedra share corners with one another and form chains. All the bonds between cations and anions together form a three-dimensional network.
Volume 31.03 Å³/atom. Energy +4.5 meV/atom above DFT's lowest, where the learned potential had +4.9 above its own lowest of these.
On the final k-mesh, 2×2×2, the largest force is 0.041 eV/Å.
The gap is 0.65 eV, and the smallest direct one 0.67 eV.
The valence top lies at k = (0.500, 0.000, 0.000) in the calculated cell's axes, and is 92% Se p. Its inverse masses along x, y and z are 0.12, 0.29 and 2.04 per electron mass.
The conduction bottom lies at k = (0.000, 0.000, 0.000) in the calculated cell's axes, and is 42% Se p, 29% Ge s, 11% Se s, 9% Ge p and 4% Se d. Its inverse masses along x, y and z are 1.89, 2.73 and 6.93 per electron mass.
The relaxation and the bands in r²SCAN+rVV10 took 12757 s on 60 CPU cores (AMD EPYC).
In our DFT code, on that code's own k-mesh, r²SCAN without rVV10 gives a gap of 0.69 eV and the hybrid with 17.7% exact exchange 1.62 eV. That share is 1/ε∞, with ε∞ = 5.64 from r²SCAN's linear response for F1-1, since this one's own ε∞ wasn't calculated. Adding the shift gives 1.58 eV.

S972, an ordered state, has 16 atoms in the cell that was calculated.
Relaxed:
P1; a 7.044, b 7.675, c 9.265, α 114.3, β 96.9, γ 104.8
Li 0.711 0.003 0.084
La 0.012 0.453 0.617
Y 0.407 0.679 0.287
Ge 0.862 0.536 0.243
Ge 0.543 0.531 0.867
Ge 0.171 0.015 0.585
Se 0.982 0.154 0.755
Se 0.076 0.858 0.281
Se 0.544 0.357 0.035
Se 0.357 0.820 0.627
Se 0.332 0.712 0.976
Se 0.060 0.331 0.231
Se 0.722 0.607 0.465
Se 0.855 0.734 0.887
Se 0.402 0.308 0.581
Cl 0.678 0.041 0.354
Li has 4 Se/Cl at 2.45–2.75 Å; La has 8 Se/Cl at 3.02–3.39 Å; Y has 7 Se/Cl at 2.71–3.09 Å; Ge has 4 Se at 2.29–2.48 Å.
By those neighbours, no two Li share an anion; no two La share an anion; no two Y share an anion; the Ge polyhedra share corners with one another and form chains. All the bonds between cations and anions together form a three-dimensional network.
Volume 26.68 Å³/atom. Energy +16.5 meV/atom above DFT's lowest, where the learned potential had +20.5 above its own lowest of these.
On the final k-mesh, 4×4×3, the largest force is 0.021 eV/Å.
The gap is 1.14 eV, and the smallest direct one 1.16 eV.
The valence top lies at Γ, and is 91% Se p. Its inverse masses along x, y and z are 1.30, 0.35 and 1.92 per electron mass.
The conduction bottom lies at 0.25 of the way from Γ to T, and is 42% Se p, 34% Ge s, 5% Se s, 5% Se d and 4% Y d. Its inverse masses along x, y and z are 1.54, 2.30 and 1.34 per electron mass.
The relaxation and the bands in r²SCAN+rVV10 took 1781 s on 16 CPU cores (AMD EPYC).
In our DFT code, on that code's own k-mesh, r²SCAN without rVV10 gives a gap of 1.21 eV and the hybrid with 17.7% exact exchange 2.15 eV. That share is 1/ε∞, with ε∞ = 5.64 from r²SCAN's linear response for F1-1, since this one's own ε∞ wasn't calculated. Adding the shift gives 2.08 eV.
